# The electronic structure of KRbTlP3O9, state by state (part 2 of 2)

The nominal charges in KRbTlP3O9 are K +1, Rb +1, Tl +1, P +5 and O -2. A search with a learned interatomic potential found its low states, of which a few were chosen to stand for the rest. The states were relaxed in DFT (VASP 6.6.1, r²SCAN+rVV10, PAW, a cutoff of 600 eV, no spin-orbit coupling and no U), keeping their symmetry. They were picked by the potential's energies, as the lowest states of the close polymorphs and of some unlike ones, with samples of the orderings, so some low states are left out. The relaxations used a coarser k-mesh than the final energies and bands. A structure is given by its space group, its conventional cell in Å and degrees, and one atom of each site, with its Wyckoff position and fractional coordinates. Wave vectors and meshes refer to the primitive cell that was calculated, which isn't always the one printed. An atom's neighbours are those within 1.2 times the distance of its nearest, with each distance scaled by the two atoms' covalent radii, and any within the sum of those radii.

F2-1, one ordering of polymorph F2, has 60 atoms in the cell that was calculated.
Its relaxation, from the learned potential's structure, with the volume in Å³/atom, the pressure in GPa, the largest force in eV/Å and the energy in meV/atom above the last step's:
15.601 +0.72 0.292 +0.73
15.291 +1.40 0.298 +0.86
15.481 -0.07 0.035 0.00
Relaxed:
P1; a 7.458, b 10.397, c 12.717, α 105.5, β 100.7, γ 92.6
K 0.870 0.680 0.338
K 0.046 0.359 0.159
K 0.202 0.012 0.336
K 0.377 0.691 0.161
Rb 0.526 0.712 0.840
Rb 0.536 0.349 0.338
Rb 0.183 0.376 0.838
Rb 0.563 0.246 0.660
Tl 0.220 0.920 0.658
Tl 0.901 0.584 0.656
Tl 0.710 0.022 0.161
Tl 0.852 0.041 0.838
P 0.337 0.494 0.570
P 0.320 0.675 0.429
P 0.459 0.118 0.936
P 0.547 0.394 0.076
P 0.998 0.153 0.558
P 0.007 0.339 0.423
P 0.117 0.780 0.936
P 0.205 0.057 0.069
P 0.662 0.820 0.564
P 0.659 0.998 0.424
P 0.788 0.446 0.936
P 0.881 0.720 0.078
O 0.692 0.455 0.177
O 0.429 0.162 0.832
O 0.275 0.564 0.324
O 0.267 0.499 0.673
O 0.261 0.106 0.968
O 0.574 0.235 0.040
O 0.226 0.373 0.467
O 0.276 0.625 0.533
O 0.916 0.464 0.426
O 0.553 0.995 0.940
O 0.685 0.738 0.078
O 0.534 0.479 0.569
O 0.337 0.121 0.176
O 0.079 0.823 0.832
O 0.982 0.229 0.318
O 0.930 0.165 0.663
O 0.924 0.771 0.974
O 0.237 0.901 0.037
O 0.879 0.033 0.456
O 0.946 0.286 0.521
O 0.567 0.121 0.424
O 0.213 0.659 0.940
O 0.352 0.413 0.077
O 0.193 0.132 0.555
O 0.025 0.781 0.180
O 0.758 0.489 0.832
O 0.621 0.879 0.324
O 0.594 0.828 0.668
O 0.591 0.440 0.971
O 0.910 0.563 0.039
O 0.540 0.704 0.461
O 0.616 0.955 0.531
O 0.233 0.802 0.437
O 0.878 0.322 0.940
O 0.006 0.075 0.060
O 0.856 0.795 0.559
Rb has 7 or 8 O at 2.83–3.43 Å (uncounted ones from 3.50); K has 7 O at 2.74–3.13 Å; Tl has 7 O at 2.76–3.19 Å; P has 4 O at 1.48–1.62 Å.
By those neighbours, the Rb polyhedra share corners and edges with one another and form chains; the K polyhedra share corners and edges with one another and form sheets; the Tl polyhedra share corners and edges with one another and form chains; the P polyhedra share corners with one another and form chains. All the bonds between cations and anions together form a three-dimensional network.

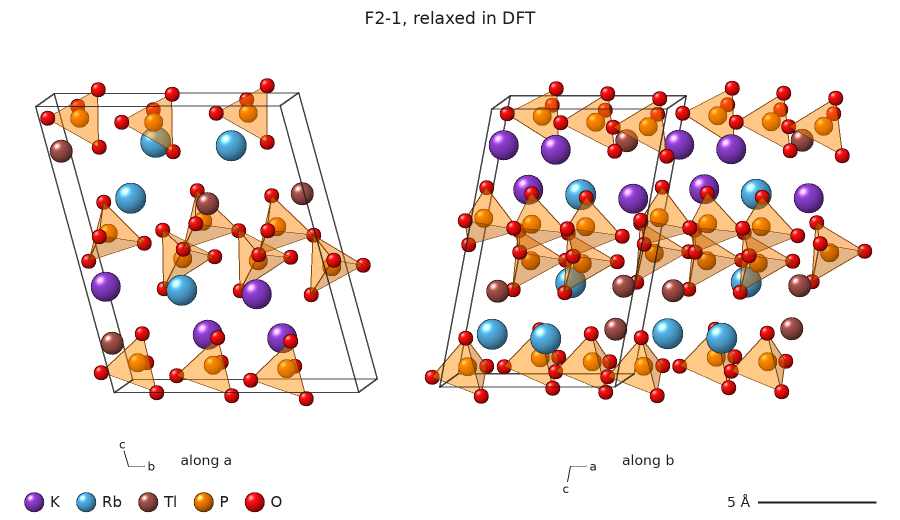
F2-1, relaxed in DFT, seen along a (left) and along b (right), with its conventional cell outlined. Polyhedra are drawn round P, and the bonds of Rb, K and Tl are left out.

Volume 15.48 Å³/atom. Energy +1.4 meV/atom above DFT's lowest, where the learned potential had +1.6 above its own lowest of these.
On the final k-mesh, 3×3×2, the largest force is 0.034 eV/Å.
The gap is 5.22 eV, and the smallest direct one 5.32 eV.
The valence top lies at k = (0.000, 0.000, 0.000) in the calculated cell's axes, and is, by the weights at the k-mesh's own edge, 61% O p and 36% Tl s. Its inverse masses along x, y and z are 0.39, 0.19 and 0.01 per electron mass.
The conduction bottom lies at k = (0.333, 0.333, 0.000) in the calculated cell's axes, and is, by the weights at the k-mesh's own edge, 58% Tl p, 17% O p and 14% O s. Its inverse masses along x, y and z are 1.04, 0.24 and 0.29 per electron mass.
The relaxation and the bands in r²SCAN+rVV10 took 4259 s on 16 CPU cores (AMD EPYC).
In our DFT code, on that code's own k-mesh, r²SCAN without rVV10 gives a gap of 5.30 eV and the hybrid with 37.7% exact exchange 7.91 eV. That share is 1/ε∞, with ε∞ = 2.65 from r²SCAN's linear response for F1-1, since this one's own ε∞ wasn't calculated. Adding the shift gives 7.84 eV.
The density of states per eV and atom, smeared by 0.1 eV, against the energy in eV from the valence top. An orbital's share counts only what lies in the atoms' spheres. Energies with no states are left out. Columns: total, O s, O p, K d, Rb d, Tl s, Tl p.
-8.0: 0.01 0.00 0.00 0.00 0.00 0.00 0.00
-6.4: 0.01 0.00 0.00 0.00 0.00 0.00 0.00
-6.2: 0.08 0.01 0.04 0.00 0.00 0.00 0.00
-6.0: 0.37 0.04 0.17 0.00 0.00 0.01 0.00
-5.8: 0.85 0.07 0.42 0.00 0.00 0.01 0.00
-5.6: 0.62 0.05 0.31 0.00 0.00 0.00 0.00
-5.4: 0.43 0.03 0.22 0.00 0.00 0.00 0.00
-5.2: 0.58 0.05 0.30 0.00 0.00 0.01 0.00
-5.0: 0.59 0.04 0.32 0.00 0.00 0.00 0.00
-4.8: 0.38 0.03 0.21 0.00 0.00 0.00 0.00
-4.6: 0.11 0.01 0.06 0.00 0.00 0.00 0.00
-4.4: 0.21 0.01 0.11 0.00 0.00 0.01 0.00
-4.2: 0.53 0.02 0.31 0.00 0.00 0.02 0.00
-4.0: 0.55 0.02 0.33 0.00 0.00 0.01 0.00
-3.8: 0.45 0.02 0.26 0.00 0.00 0.01 0.00
-3.6: 0.44 0.02 0.26 0.00 0.00 0.02 0.00
-3.4: 0.36 0.01 0.21 0.00 0.00 0.02 0.00
-3.2: 0.55 0.01 0.36 0.00 0.00 0.01 0.00
-3.0: 0.56 0.01 0.37 0.00 0.00 0.01 0.00
-2.8: 0.41 0.01 0.26 0.00 0.00 0.01 0.00
-2.6: 0.45 0.01 0.28 0.00 0.00 0.02 0.00
-2.4: 0.77 0.01 0.50 0.00 0.00 0.01 0.00
-2.2: 0.77 0.00 0.51 0.00 0.00 0.00 0.00
-2.0: 0.53 0.00 0.34 0.00 0.00 0.01 0.00
-1.8: 0.56 0.00 0.37 0.00 0.00 0.01 0.00
-1.6: 0.49 0.00 0.33 0.00 0.00 0.01 0.00
-1.4: 0.92 0.00 0.64 0.00 0.00 0.01 0.00
-1.2: 1.15 0.00 0.81 0.00 0.00 0.01 0.00
-1.0: 1.06 0.00 0.76 0.00 0.00 0.01 0.00
-0.8: 1.06 0.00 0.77 0.00 0.00 0.00 0.00
-0.6: 0.18 0.00 0.12 0.00 0.00 0.01 0.00
-0.4: 0.18 0.00 0.09 0.00 0.00 0.04 0.00
-0.2: 0.29 0.00 0.14 0.00 0.00 0.08 0.00
0.0: 0.15 0.00 0.07 0.00 0.00 0.05 0.00
0.2: 0.01 0.00 0.00 0.00 0.00 0.00 0.00
5.2: 0.08 0.00 0.01 0.00 0.00 0.00 0.02
5.4: 0.14 0.01 0.01 0.00 0.00 0.00 0.03
5.6: 0.19 0.01 0.01 0.00 0.00 0.00 0.04
5.8: 0.23 0.01 0.02 0.00 0.00 0.00 0.05
6.0: 0.21 0.01 0.02 0.00 0.00 0.00 0.05
6.2: 0.24 0.01 0.02 0.00 0.00 0.00 0.06
6.4: 0.24 0.01 0.02 0.00 0.00 0.00 0.06
6.6: 0.22 0.01 0.02 0.00 0.00 0.00 0.06
6.8: 0.14 0.00 0.01 0.00 0.00 0.00 0.04
7.0: 0.12 0.01 0.01 0.00 0.00 0.00 0.03
7.2: 0.17 0.01 0.01 0.00 0.00 0.00 0.04
7.4: 0.11 0.01 0.01 0.00 0.00 0.00 0.02
7.6: 0.11 0.01 0.01 0.00 0.00 0.00 0.01
7.8: 0.16 0.01 0.02 0.00 0.01 0.00 0.01
8.0: 0.27 0.02 0.04 0.01 0.01 0.00 0.01
8.2: 0.41 0.02 0.05 0.02 0.02 0.00 0.01
8.4: 0.61 0.03 0.08 0.04 0.03 0.00 0.01
8.6: 0.68 0.03 0.10 0.04 0.03 0.00 0.01
8.8: 0.60 0.03 0.09 0.03 0.03 0.00 0.01
9.0: 0.53 0.02 0.07 0.03 0.03 0.00 0.01
9.2: 0.57 0.02 0.08 0.04 0.03 0.00 0.01
9.4: 0.62 0.02 0.08 0.04 0.04 0.00 0.01
9.6: 0.58 0.02 0.08 0.04 0.04 0.00 0.01
9.8: 0.59 0.01 0.08 0.05 0.04 0.00 0.01
10.0: 0.58 0.01 0.08 0.05 0.05 0.00 0.01
10.2: 0.59 0.01 0.08 0.06 0.05 0.00 0.01
10.4: 0.55 0.01 0.07 0.06 0.05 0.00 0.01
10.6: 0.51 0.01 0.07 0.05 0.05 0.00 0.01

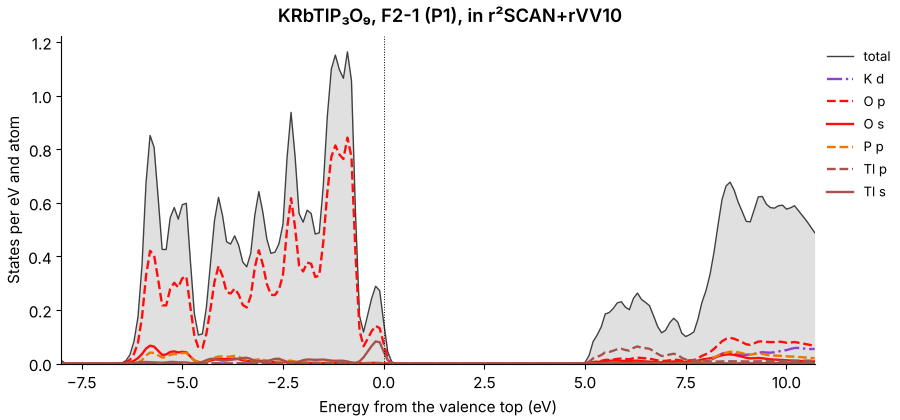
Density of states of F2-1, smeared by 0.1 eV. The gap on the k-mesh is 5.22 eV. The valence top has most weight on O p, and the conduction bottom on Tl p. No bands along a path were calculated for this cell of 60 atoms.

F2-1592, an ordering of polymorph F2, has 60 atoms in the cell that was calculated.
Its relaxation, from the learned potential's structure, with the volume in Å³/atom, the pressure in GPa, the largest force in eV/Å and the energy in meV/atom above the last step's:
15.612 +0.96 0.564 +3.23
15.302 +1.62 0.560 +3.14
15.370 +0.82 0.280 +0.86
15.505 -0.17 0.141 +0.14
15.511 -0.15 0.130 +0.07
15.491 -0.01 0.054 0.00
15.485 -0.03 0.064 0.00
15.483 -0.01 0.011 0.00
Relaxed:
P1; a 7.490, b 10.375, c 12.668, α 104.9, β 101.1, γ 92.6
Rb 0.223 0.913 0.662
K 0.054 0.357 0.160
K 0.882 0.581 0.660
K 0.192 0.377 0.843
K 0.725 0.028 0.160
Rb 0.565 0.249 0.665
Rb 0.858 0.041 0.841
Rb 0.381 0.695 0.164
Tl 0.871 0.687 0.337
Tl 0.515 0.707 0.842
Tl 0.537 0.355 0.340
Tl 0.208 0.028 0.342
P 0.323 0.493 0.570
P 0.319 0.673 0.429
P 0.454 0.110 0.930
P 0.553 0.383 0.068
P 0.004 0.162 0.571
P 0.987 0.345 0.431
P 0.117 0.773 0.926
P 0.222 0.047 0.071
P 0.661 0.821 0.565
P 0.668 0.010 0.429
P 0.797 0.448 0.933
P 0.877 0.725 0.069
O 0.697 0.441 0.170
O 0.416 0.157 0.827
O 0.277 0.559 0.326
O 0.249 0.497 0.672
O 0.261 0.100 0.967
O 0.578 0.225 0.032
O 0.206 0.377 0.465
O 0.273 0.627 0.535
O 0.896 0.471 0.439
O 0.545 0.986 0.931
O 0.681 0.744 0.065
O 0.518 0.473 0.569
O 0.374 0.099 0.170
O 0.081 0.816 0.821
O 0.947 0.235 0.326
O 0.942 0.168 0.677
O 0.924 0.770 0.964
O 0.241 0.888 0.028
O 0.886 0.042 0.470
O 0.942 0.293 0.535
O 0.578 0.136 0.434
O 0.204 0.648 0.929
O 0.357 0.403 0.067
O 0.198 0.144 0.566
O 0.017 0.789 0.172
O 0.765 0.492 0.829
O 0.636 0.901 0.323
O 0.594 0.832 0.669
O 0.599 0.433 0.964
O 0.907 0.567 0.038
O 0.539 0.705 0.462
O 0.613 0.956 0.529
O 0.232 0.800 0.431
O 0.894 0.328 0.938
O 0.031 0.072 0.078
O 0.854 0.796 0.561
Rb has 7 O at 2.83–3.16 Å; K has 7 O at 2.73–3.11 Å; Tl has 7 O at 2.79–3.18 Å; P has 4 O at 1.48–1.63 Å.
By those neighbours, the Rb polyhedra share corners and edges with one another and form isolated groups and chains; the K polyhedra share corners and edges with one another and form isolated groups; the Tl polyhedra share edges with one another and form isolated groups and chains; the P polyhedra share corners with one another and form chains. All the bonds between cations and anions together form a three-dimensional network.

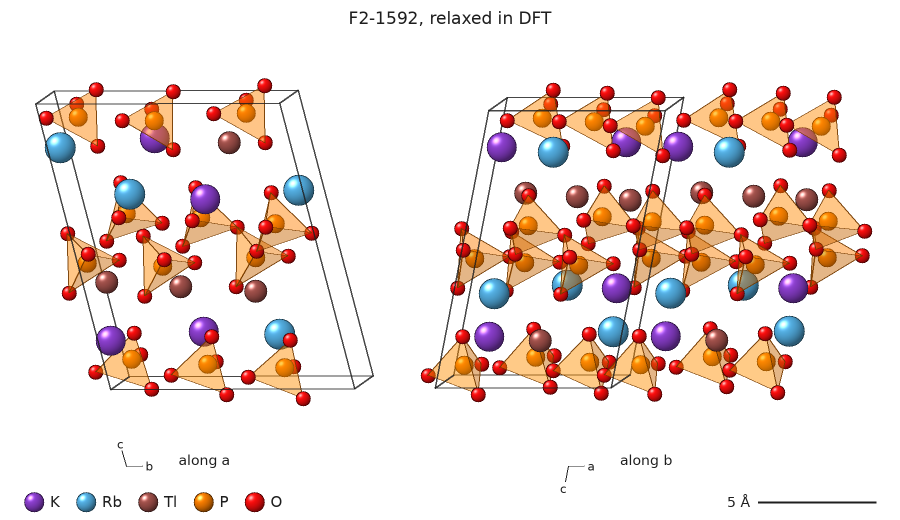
F2-1592, relaxed in DFT, seen along a (left) and along b (right), with its conventional cell outlined. Polyhedra are drawn round P, and the bonds of Rb, K and Tl are left out.

Volume 15.48 Å³/atom. Energy +2.5 meV/atom above DFT's lowest, where the learned potential had +2.9 above its own lowest of these.
On the final k-mesh, 3×3×2, the largest force is 0.025 eV/Å.
The gap is 5.28 eV, and direct to within 0.005 eV.
The valence top lies at k = (0.333, 0.000, 0.500) in the calculated cell's axes, and is, by the weights at the k-mesh's own edge, 60% O p and 38% Tl s. Its inverse masses along x, y and z are 0.15, 0.29 and 0.03 per electron mass.
The conduction bottom lies at k = (0.333, 0.333, 0.500) in the calculated cell's axes, and is, by the weights at the k-mesh's own edge, 53% Tl p, 17% O p, 16% O s and 5% K s. Its inverse masses along x, y and z are 1.08, 0.74 and 0.06 per electron mass.
The relaxation and the bands in r²SCAN+rVV10 took 12347 s on 16 CPU cores (Intel(R) Xeon(R) Processor).
In our DFT code, on that code's own k-mesh, r²SCAN without rVV10 gives a gap of 5.33 eV and the hybrid with 37.7% exact exchange 7.96 eV. That share is 1/ε∞, with ε∞ = 2.65 from r²SCAN's linear response for F1-1, since this one's own ε∞ wasn't calculated. Adding the shift gives 7.91 eV.
The density of states per eV and atom, smeared by 0.1 eV, against the energy in eV from the valence top. An orbital's share counts only what lies in the atoms' spheres. Energies with no states are left out. Columns: total, Tl s, Tl p, K d, O s, O p.
-8.0: 0.02 0.00 0.00 0.00 0.00 0.00
-6.4: 0.01 0.00 0.00 0.00 0.00 0.00
-6.2: 0.08 0.00 0.00 0.00 0.01 0.03
-6.0: 0.36 0.01 0.00 0.00 0.03 0.17
-5.8: 0.80 0.00 0.00 0.00 0.06 0.40
-5.6: 0.65 0.00 0.00 0.00 0.05 0.33
-5.4: 0.43 0.00 0.00 0.00 0.03 0.22
-5.2: 0.58 0.01 0.00 0.00 0.05 0.30
-5.0: 0.60 0.00 0.00 0.00 0.04 0.32
-4.8: 0.40 0.00 0.00 0.00 0.03 0.22
-4.6: 0.12 0.00 0.00 0.00 0.01 0.06
-4.4: 0.21 0.01 0.00 0.00 0.01 0.11
-4.2: 0.53 0.02 0.00 0.00 0.02 0.30
-4.0: 0.55 0.01 0.00 0.00 0.02 0.33
-3.8: 0.44 0.01 0.00 0.00 0.02 0.26
-3.6: 0.44 0.02 0.00 0.00 0.02 0.26
-3.4: 0.35 0.02 0.00 0.00 0.01 0.21
-3.2: 0.54 0.01 0.00 0.00 0.01 0.35
-3.0: 0.54 0.01 0.00 0.00 0.01 0.36
-2.8: 0.47 0.02 0.00 0.00 0.01 0.29
-2.6: 0.47 0.02 0.00 0.00 0.01 0.29
-2.4: 0.71 0.01 0.00 0.00 0.01 0.47
-2.2: 0.81 0.01 0.00 0.00 0.00 0.53
-2.0: 0.55 0.01 0.00 0.00 0.00 0.36
-1.8: 0.50 0.01 0.00 0.00 0.00 0.33
-1.6: 0.52 0.01 0.00 0.00 0.00 0.35
-1.4: 0.86 0.01 0.00 0.00 0.00 0.59
-1.2: 1.17 0.01 0.00 0.00 0.00 0.83
-1.0: 1.12 0.01 0.00 0.00 0.00 0.80
-0.8: 1.05 0.00 0.00 0.00 0.00 0.77
-0.6: 0.15 0.00 0.00 0.00 0.00 0.11
-0.4: 0.11 0.03 0.00 0.00 0.00 0.06
-0.2: 0.36 0.10 0.00 0.00 0.00 0.18
0.0: 0.18 0.06 0.00 0.00 0.00 0.09
0.2: 0.01 0.00 0.00 0.00 0.00 0.01
5.2: 0.04 0.00 0.01 0.00 0.00 0.00
5.4: 0.12 0.00 0.03 0.00 0.01 0.01
5.6: 0.20 0.00 0.04 0.00 0.01 0.01
5.8: 0.20 0.00 0.05 0.00 0.01 0.02
6.0: 0.25 0.00 0.06 0.00 0.01 0.02
6.2: 0.32 0.00 0.08 0.00 0.01 0.03
6.4: 0.21 0.00 0.05 0.00 0.01 0.02
6.6: 0.21 0.00 0.06 0.00 0.01 0.02
6.8: 0.22 0.00 0.06 0.00 0.01 0.02
7.0: 0.11 0.00 0.03 0.00 0.00 0.01
7.2: 0.05 0.00 0.01 0.00 0.00 0.01
7.4: 0.08 0.00 0.01 0.00 0.01 0.01
7.6: 0.11 0.00 0.01 0.00 0.01 0.01
7.8: 0.19 0.00 0.02 0.00 0.01 0.02
8.0: 0.30 0.00 0.02 0.01 0.02 0.04
8.2: 0.47 0.00 0.01 0.02 0.02 0.06
8.4: 0.63 0.00 0.02 0.03 0.03 0.08
8.6: 0.63 0.00 0.01 0.03 0.03 0.09
8.8: 0.65 0.00 0.01 0.03 0.03 0.09
9.0: 0.54 0.00 0.01 0.03 0.02 0.07
9.2: 0.61 0.00 0.01 0.04 0.02 0.08
9.4: 0.62 0.00 0.01 0.04 0.02 0.08
9.6: 0.57 0.00 0.01 0.04 0.02 0.08
9.8: 0.57 0.00 0.01 0.05 0.01 0.08
10.0: 0.55 0.00 0.01 0.05 0.01 0.08
10.2: 0.55 0.00 0.01 0.06 0.01 0.08
10.4: 0.53 0.00 0.01 0.06 0.01 0.07
10.6: 0.46 0.00 0.01 0.06 0.01 0.06
10.8: 0.43 0.00 0.01 0.06 0.01 0.06

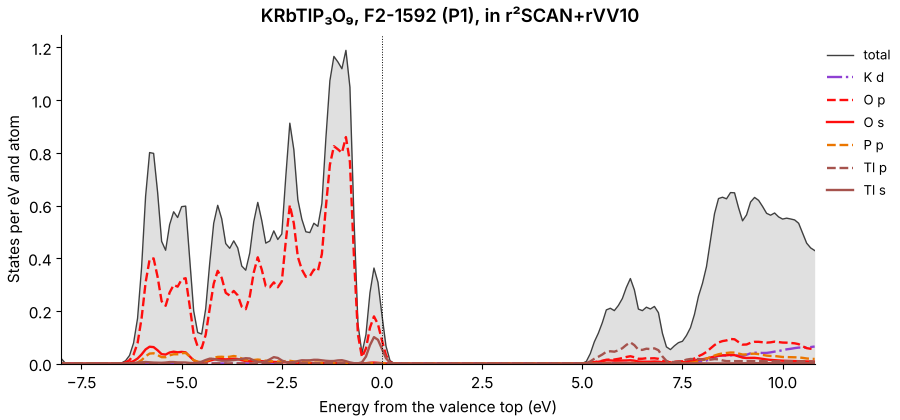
Density of states of F2-1592, smeared by 0.1 eV. The gap on the k-mesh is 5.28 eV. The valence top has most weight on O p, and the conduction bottom on Tl p. No bands along a path were calculated for this cell of 60 atoms.

F2-229, an ordering of polymorph F2, has 60 atoms in the cell that was calculated.
Its relaxation, from the learned potential's structure, with the volume in Å³/atom, the pressure in GPa, the largest force in eV/Å and the energy in meV/atom above the last step's:
15.612 +0.96 0.600 +4.01
15.302 +1.61 0.597 +3.76
15.367 +0.66 0.263 +0.72
15.487 -0.13 0.171 +0.14
15.490 -0.14 0.131 +0.07
15.471 -0.01 0.097 +0.02
15.472 -0.01 0.043 0.00
15.477 -0.05 0.017 0.00
Relaxed:
P1; a 7.464, b 10.410, c 12.675, α 105.4, β 100.5, γ 92.6
Rb 0.227 0.916 0.659
K 0.871 0.681 0.338
K 0.523 0.710 0.839
K 0.047 0.357 0.158
Rb 0.192 0.376 0.842
K 0.555 0.250 0.660
Rb 0.195 0.018 0.340
Rb 0.376 0.694 0.162
Tl 0.896 0.581 0.661
Tl 0.544 0.347 0.341
Tl 0.710 0.024 0.162
Tl 0.850 0.044 0.837
P 0.340 0.491 0.571
P 0.327 0.667 0.427
P 0.465 0.113 0.932
P 0.551 0.386 0.077
P 0.992 0.169 0.572
P 0.001 0.346 0.427
P 0.120 0.781 0.927
P 0.210 0.056 0.066
P 0.667 0.814 0.567
P 0.666 0.003 0.435
P 0.779 0.445 0.931
P 0.872 0.722 0.065
O 0.697 0.449 0.177
O 0.439 0.158 0.829
O 0.289 0.551 0.325
O 0.278 0.502 0.677
O 0.267 0.104 0.964
O 0.581 0.229 0.038
O 0.219 0.374 0.469
O 0.285 0.624 0.534
O 0.916 0.474 0.432
O 0.554 0.988 0.935
O 0.674 0.740 0.060
O 0.534 0.467 0.564
O 0.345 0.115 0.172
O 0.089 0.828 0.825
O 0.969 0.237 0.321
O 0.911 0.185 0.673
O 0.923 0.770 0.962
O 0.235 0.899 0.032
O 0.885 0.043 0.472
O 0.938 0.295 0.526
O 0.569 0.125 0.439
O 0.214 0.659 0.929
O 0.355 0.402 0.080
O 0.190 0.152 0.578
O 0.008 0.784 0.170
O 0.733 0.486 0.826
O 0.637 0.889 0.332
O 0.597 0.815 0.670
O 0.588 0.437 0.972
O 0.902 0.565 0.030
O 0.547 0.701 0.460
O 0.618 0.952 0.538
O 0.235 0.790 0.427
O 0.876 0.325 0.935
O 0.013 0.079 0.060
O 0.861 0.793 0.561
Rb has 7 O at 2.84–3.13 Å; K has 7 O at 2.73–3.18 Å; Tl has 7 or 8 O at 2.79–3.38 Å (uncounted ones from 3.43); P has 4 O at 1.48–1.62 Å.
By those neighbours, the Rb polyhedra share corners and edges with one another and form chains; the K polyhedra share corners with one another and form isolated groups; the Tl polyhedra share corners and edges with one another and form chains; the P polyhedra share corners with one another and form chains. All the bonds between cations and anions together form a three-dimensional network.

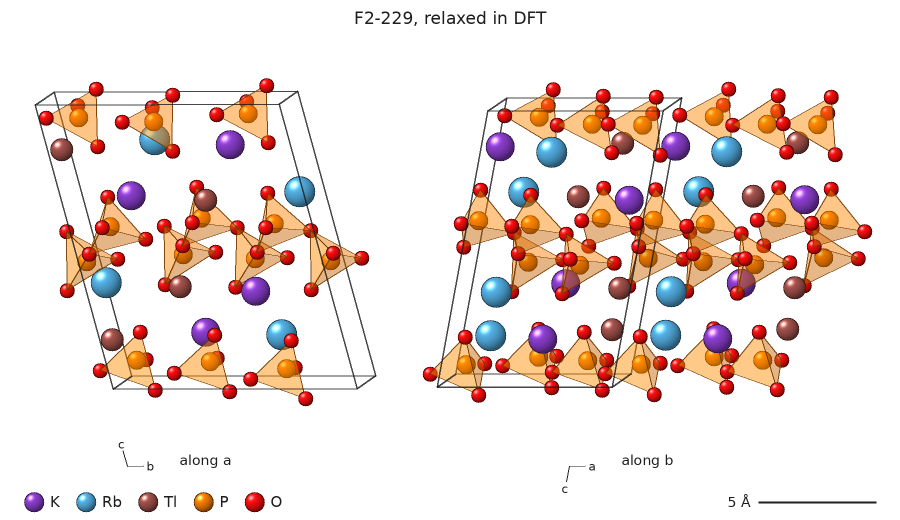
F2-229, relaxed in DFT, seen along a (left) and along b (right), with its conventional cell outlined. Polyhedra are drawn round P, and the bonds of Rb, K and Tl are left out.

Volume 15.48 Å³/atom. Energy +1.9 meV/atom above DFT's lowest, where the learned potential had +2.2 above its own lowest of these.
On the final k-mesh, 3×3×2, the largest force is 0.024 eV/Å.
The gap is 5.32 eV, and the smallest direct one 5.40 eV.
The valence top lies at k = (0.000, 0.000, 0.000) in the calculated cell's axes, and is, by the weights at the k-mesh's own edge, 62% O p and 36% Tl s. Its inverse masses along x, y and z are 0.27, 0.33 and 0.39 per electron mass.
The conduction bottom lies at k = (0.333, 0.333, 0.000) in the calculated cell's axes, and is, by the weights at the k-mesh's own edge, 57% Tl p, 17% O p and 14% O s. Its inverse masses along x, y and z are 0.50, 0.03 and -0.04 per electron mass.
The relaxation and the bands in r²SCAN+rVV10 took 8993 s on 16 CPU cores (AMD EPYC).
In our DFT code, on that code's own k-mesh, r²SCAN without rVV10 gives a gap of 5.37 eV and the hybrid with 37.7% exact exchange 8.00 eV. That share is 1/ε∞, with ε∞ = 2.65 from r²SCAN's linear response for F1-1, since this one's own ε∞ wasn't calculated. Adding the shift gives 7.95 eV.
The density of states per eV and atom, smeared by 0.1 eV, against the energy in eV from the valence top. An orbital's share counts only what lies in the atoms' spheres. Energies with no states are left out. Columns: total, K d, O s, O p, Tl s, Tl p.
-6.4: 0.01 0.00 0.00 0.01 0.00 0.00
-6.2: 0.10 0.00 0.01 0.04 0.00 0.00
-6.0: 0.45 0.00 0.04 0.22 0.01 0.00
-5.8: 0.83 0.00 0.07 0.41 0.00 0.00
-5.6: 0.57 0.00 0.04 0.29 0.00 0.00
-5.4: 0.44 0.00 0.04 0.23 0.00 0.00
-5.2: 0.59 0.00 0.05 0.31 0.01 0.00
-5.0: 0.61 0.00 0.04 0.33 0.00 0.00
-4.8: 0.31 0.00 0.02 0.17 0.00 0.00
-4.6: 0.12 0.00 0.01 0.06 0.00 0.00
-4.4: 0.25 0.00 0.01 0.13 0.01 0.00
-4.2: 0.56 0.00 0.02 0.32 0.02 0.00
-4.0: 0.50 0.00 0.02 0.30 0.01 0.00
-3.8: 0.46 0.00 0.02 0.27 0.01 0.00
-3.6: 0.44 0.00 0.02 0.26 0.02 0.00
-3.4: 0.38 0.00 0.01 0.22 0.02 0.00
-3.2: 0.61 0.00 0.01 0.40 0.01 0.00
-3.0: 0.51 0.00 0.01 0.33 0.01 0.00
-2.8: 0.39 0.00 0.01 0.24 0.01 0.00
-2.6: 0.47 0.00 0.01 0.29 0.02 0.00
-2.4: 0.86 0.00 0.01 0.57 0.01 0.00
-2.2: 0.67 0.00 0.00 0.44 0.00 0.00
-2.0: 0.51 0.00 0.00 0.33 0.01 0.00
-1.8: 0.61 0.00 0.00 0.40 0.02 0.00
-1.6: 0.48 0.00 0.00 0.33 0.01 0.00
-1.4: 0.98 0.00 0.00 0.69 0.01 0.00
-1.2: 1.15 0.00 0.00 0.81 0.01 0.00
-1.0: 1.08 0.00 0.00 0.78 0.01 0.00
-0.8: 0.95 0.00 0.00 0.70 0.00 0.00
-0.6: 0.14 0.00 0.00 0.09 0.01 0.00
-0.4: 0.20 0.00 0.00 0.10 0.05 0.00
-0.2: 0.27 0.00 0.00 0.13 0.08 0.00
0.0: 0.14 0.00 0.00 0.07 0.04 0.00
5.2: 0.04 0.00 0.00 0.00 0.00 0.01
5.4: 0.17 0.00 0.01 0.01 0.00 0.04
5.6: 0.15 0.00 0.01 0.01 0.00 0.03
5.8: 0.22 0.00 0.01 0.02 0.00 0.05
6.0: 0.24 0.00 0.01 0.02 0.00 0.06
6.2: 0.27 0.00 0.01 0.02 0.00 0.07
6.4: 0.29 0.00 0.01 0.02 0.00 0.07
6.6: 0.27 0.00 0.01 0.02 0.00 0.07
6.8: 0.19 0.00 0.01 0.02 0.00 0.05
7.0: 0.06 0.00 0.00 0.00 0.00 0.01
7.2: 0.10 0.00 0.00 0.01 0.00 0.02
7.4: 0.07 0.00 0.00 0.01 0.00 0.01
7.6: 0.11 0.00 0.01 0.01 0.00 0.01
7.8: 0.16 0.00 0.01 0.02 0.00 0.01
8.0: 0.30 0.01 0.02 0.04 0.00 0.01
8.2: 0.53 0.02 0.03 0.07 0.00 0.01
8.4: 0.64 0.03 0.03 0.08 0.00 0.01
8.6: 0.61 0.03 0.03 0.09 0.00 0.01
8.8: 0.58 0.03 0.03 0.08 0.00 0.01
9.0: 0.56 0.03 0.02 0.07 0.00 0.01
9.2: 0.62 0.04 0.02 0.08 0.00 0.01
9.4: 0.61 0.04 0.02 0.08 0.00 0.01
9.6: 0.59 0.04 0.02 0.08 0.00 0.01
9.8: 0.56 0.04 0.01 0.08 0.00 0.01
10.0: 0.57 0.05 0.01 0.08 0.00 0.01
10.2: 0.55 0.06 0.01 0.08 0.00 0.01
10.4: 0.53 0.06 0.01 0.07 0.00 0.01
10.6: 0.49 0.06 0.01 0.06 0.00 0.01

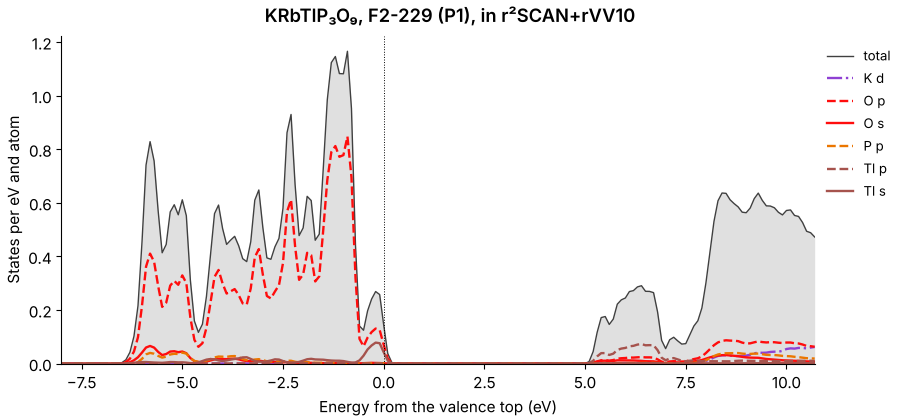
Density of states of F2-229, smeared by 0.1 eV. The gap on the k-mesh is 5.32 eV. The valence top has most weight on O p, and the conduction bottom on Tl p. No bands along a path were calculated for this cell of 60 atoms.

F2-895, an ordering of polymorph F2, has 60 atoms in the cell that was calculated.
Its relaxation, from the learned potential's structure, with the volume in Å³/atom, the pressure in GPa, the largest force in eV/Å and the energy in meV/atom above the last step's:
15.612 +0.96 0.571 +3.46
15.302 +1.62 0.568 +3.33
15.387 +0.44 0.170 +0.43
15.479 -0.07 0.261 +0.19
15.491 -0.09 0.074 +0.02
15.471 -0.02 0.036 0.00
Relaxed:
P1; a 7.459, b 10.410, c 12.675, α 105.1, β 101.0, γ 92.6
Rb 0.226 0.914 0.662
Rb 0.525 0.710 0.835
K 0.047 0.359 0.164
K 0.533 0.349 0.339
Rb 0.188 0.380 0.843
K 0.714 0.027 0.156
Rb 0.569 0.247 0.660
K 0.856 0.047 0.844
Tl 0.865 0.684 0.335
Tl 0.889 0.585 0.657
Tl 0.208 0.017 0.337
Tl 0.382 0.688 0.160
P 0.329 0.488 0.566
P 0.325 0.669 0.428
P 0.456 0.112 0.929
P 0.550 0.381 0.077
P 0.006 0.154 0.569
P 0.986 0.340 0.432
P 0.121 0.785 0.932
P 0.213 0.060 0.070
P 0.664 0.827 0.564
P 0.668 0.009 0.424
P 0.784 0.445 0.936
P 0.880 0.721 0.071
O 0.695 0.434 0.180
O 0.424 0.160 0.827
O 0.293 0.552 0.328
O 0.264 0.495 0.671
O 0.259 0.104 0.964
O 0.576 0.225 0.034
O 0.207 0.373 0.463
O 0.278 0.624 0.534
O 0.895 0.465 0.441
O 0.546 0.988 0.930
O 0.684 0.743 0.069
O 0.523 0.467 0.560
O 0.358 0.122 0.172
O 0.084 0.832 0.830
O 0.944 0.230 0.326
O 0.942 0.155 0.674
O 0.925 0.771 0.967
O 0.238 0.902 0.036
O 0.888 0.038 0.465
O 0.947 0.288 0.537
O 0.581 0.135 0.427
O 0.216 0.663 0.934
O 0.354 0.401 0.079
O 0.201 0.136 0.563
O 0.024 0.782 0.173
O 0.743 0.487 0.831
O 0.636 0.899 0.318
O 0.601 0.842 0.671
O 0.592 0.438 0.976
O 0.907 0.564 0.036
O 0.544 0.707 0.465
O 0.610 0.958 0.524
O 0.232 0.792 0.427
O 0.877 0.322 0.939
O 0.017 0.082 0.069
O 0.859 0.804 0.560
Rb has 7 or 8 O at 2.82–3.35 Å; K has 7 O at 2.74–3.12 Å; Tl has 7 O at 2.71–3.16 Å; P has 4 O at 1.48–1.62 Å.
By those neighbours, the Rb polyhedra share corners and edges with one another and form sheets; the K polyhedra share corners and edges with one another and form chains; the Tl polyhedra share corners and edges with one another and form chains; the P polyhedra share corners with one another and form chains. All the bonds between cations and anions together form a three-dimensional network.

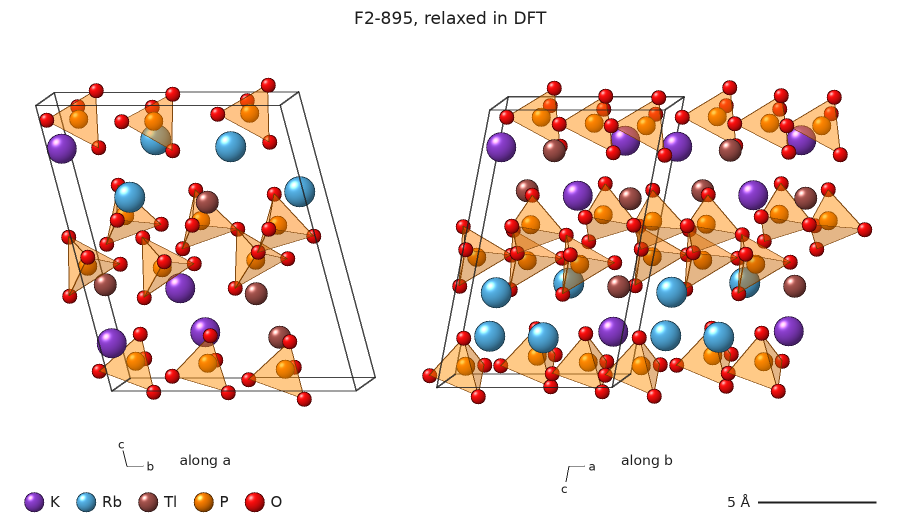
F2-895, relaxed in DFT, seen along a (left) and along b (right), with its conventional cell outlined. Polyhedra are drawn round P, and the bonds of Rb, K and Tl are left out.

Volume 15.47 Å³/atom. Energy +2.3 meV/atom above DFT's lowest, where the learned potential had +2.5 above its own lowest of these.
On the final k-mesh, 3×3×2, the largest force is 0.040 eV/Å.
The gap is 5.16 eV, and the smallest direct one 5.18 eV.
The valence top lies at k = (0.000, 0.000, 0.000) in the calculated cell's axes, and is, by the weights at the k-mesh's own edge, 59% O p and 38% Tl s. Its inverse masses along x, y and z are 0.00, 0.00 and 0.04 per electron mass.
The conduction bottom lies at k = (-0.333, 0.333, 0.500) in the calculated cell's axes, and is, by the weights at the k-mesh's own edge, 55% Tl p, 16% O p and 16% O s. Its inverse masses along x, y and z are 0.63, 0.42 and 0.26 per electron mass.
The relaxation and the bands in r²SCAN+rVV10 took 10313 s on 16 CPU cores (Intel(R) Xeon(R) Processor).
In our DFT code, on that code's own k-mesh, r²SCAN without rVV10 gives a gap of 5.22 eV and the hybrid with 37.7% exact exchange 7.81 eV. That share is 1/ε∞, with ε∞ = 2.65 from r²SCAN's linear response for F1-1, since this one's own ε∞ wasn't calculated. Adding the shift gives 7.75 eV.
The density of states per eV and atom, smeared by 0.1 eV, against the energy in eV from the valence top. An orbital's share counts only what lies in the atoms' spheres. Energies with no states are left out. Columns: total, Tl s, Tl p, K d, O s, O p.
-8.0: 0.01 0.00 0.00 0.00 0.00 0.00
-6.4: 0.02 0.00 0.00 0.00 0.00 0.01
-6.2: 0.10 0.00 0.00 0.00 0.01 0.04
-6.0: 0.42 0.01 0.00 0.00 0.04 0.20
-5.8: 0.83 0.01 0.00 0.00 0.07 0.41
-5.6: 0.60 0.00 0.00 0.00 0.05 0.30
-5.4: 0.45 0.00 0.00 0.00 0.04 0.23
-5.2: 0.57 0.01 0.00 0.00 0.04 0.30
-5.0: 0.59 0.00 0.00 0.00 0.04 0.32
-4.8: 0.35 0.00 0.00 0.00 0.02 0.19
-4.6: 0.11 0.00 0.00 0.00 0.01 0.06
-4.4: 0.28 0.02 0.00 0.00 0.01 0.15
-4.2: 0.54 0.01 0.00 0.00 0.02 0.31
-4.0: 0.50 0.01 0.00 0.00 0.02 0.30
-3.8: 0.45 0.01 0.00 0.00 0.02 0.27
-3.6: 0.45 0.02 0.00 0.00 0.02 0.26
-3.4: 0.36 0.02 0.00 0.00 0.01 0.21
-3.2: 0.56 0.01 0.00 0.00 0.01 0.36
-3.0: 0.54 0.01 0.00 0.00 0.01 0.35
-2.8: 0.45 0.02 0.00 0.00 0.01 0.28
-2.6: 0.43 0.02 0.00 0.00 0.00 0.27
-2.4: 0.81 0.01 0.00 0.00 0.01 0.53
-2.2: 0.76 0.01 0.00 0.00 0.00 0.50
-2.0: 0.57 0.02 0.00 0.00 0.00 0.37
-1.8: 0.53 0.02 0.00 0.00 0.00 0.35
-1.6: 0.50 0.01 0.00 0.00 0.00 0.34
-1.4: 0.94 0.01 0.00 0.00 0.00 0.65
-1.2: 1.15 0.01 0.00 0.00 0.00 0.81
-1.0: 1.11 0.01 0.00 0.00 0.00 0.80
-0.8: 0.93 0.00 0.00 0.00 0.00 0.68
-0.6: 0.15 0.01 0.00 0.00 0.00 0.11
-0.4: 0.20 0.05 0.00 0.00 0.00 0.10
-0.2: 0.26 0.07 0.00 0.00 0.00 0.13
0.0: 0.17 0.05 0.00 0.00 0.00 0.08
0.2: 0.01 0.00 0.00 0.00 0.00 0.01
5.0: 0.01 0.00 0.00 0.00 0.00 0.00
5.2: 0.11 0.00 0.03 0.00 0.01 0.01
5.4: 0.17 0.00 0.04 0.00 0.01 0.01
5.6: 0.13 0.00 0.03 0.00 0.01 0.01
5.8: 0.21 0.00 0.05 0.00 0.01 0.02
6.0: 0.24 0.00 0.06 0.00 0.01 0.02
6.2: 0.26 0.00 0.06 0.00 0.01 0.02
6.4: 0.20 0.00 0.05 0.00 0.01 0.02
6.6: 0.08 0.00 0.02 0.00 0.00 0.01
6.8: 0.17 0.00 0.04 0.00 0.01 0.01
7.0: 0.20 0.00 0.05 0.00 0.01 0.02
7.2: 0.16 0.00 0.03 0.00 0.01 0.01
7.4: 0.15 0.00 0.02 0.00 0.01 0.02
7.6: 0.13 0.00 0.02 0.00 0.01 0.01
7.8: 0.14 0.00 0.01 0.00 0.01 0.02
8.0: 0.33 0.00 0.01 0.01 0.02 0.04
8.2: 0.48 0.00 0.01 0.02 0.02 0.06
8.4: 0.64 0.00 0.01 0.03 0.03 0.08
8.6: 0.61 0.00 0.01 0.03 0.03 0.08
8.8: 0.64 0.00 0.01 0.04 0.03 0.09
9.0: 0.57 0.00 0.01 0.03 0.02 0.08
9.2: 0.60 0.00 0.01 0.04 0.02 0.08
9.4: 0.59 0.00 0.01 0.04 0.02 0.08
9.6: 0.55 0.00 0.01 0.04 0.01 0.07
9.8: 0.56 0.00 0.01 0.05 0.01 0.08
10.0: 0.55 0.00 0.01 0.05 0.01 0.08
10.2: 0.59 0.00 0.01 0.06 0.01 0.08
10.4: 0.57 0.00 0.01 0.06 0.01 0.08
10.6: 0.54 0.00 0.01 0.07 0.01 0.07

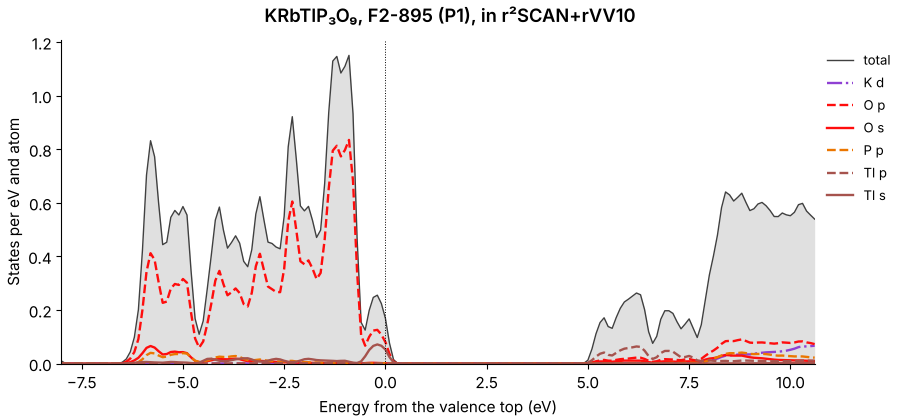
Density of states of F2-895, smeared by 0.1 eV. The gap on the k-mesh is 5.16 eV. The valence top has most weight on O p, and the conduction bottom on Tl p. No bands along a path were calculated for this cell of 60 atoms.

F3-1, one ordering of polymorph F3, has 60 atoms in the cell that was calculated.
Relaxed:
P1; a 8.540, b 10.357, c 11.578, α 84.3, β 84.4, γ 81.8
K 0.690 0.567 0.958
K 0.656 0.434 0.690
K 0.359 0.568 0.290
K 0.327 0.433 0.021
Rb 0.753 0.109 0.503
Rb 0.587 0.894 0.165
Rb 0.243 0.895 0.498
Rb 0.913 0.895 0.832
Tl 0.031 0.568 0.626
Tl 0.985 0.433 0.354
Tl 0.426 0.105 0.835
Tl 0.092 0.105 0.167
P 0.729 0.199 0.959
P 0.685 0.293 0.193
P 0.346 0.709 0.773
P 0.310 0.805 0.003
P 0.014 0.707 0.100
P 0.022 0.296 0.863
P 0.674 0.706 0.438
P 0.639 0.805 0.668
P 0.394 0.196 0.292
P 0.359 0.293 0.526
P 0.062 0.198 0.631
P 0.972 0.804 0.333
O 0.596 0.423 0.162
O 0.562 0.184 0.216
O 0.785 0.236 0.079
O 0.684 0.064 0.973
O 0.615 0.308 0.910
O 0.738 0.698 0.733
O 0.305 0.941 0.038
O 0.132 0.770 0.999
O 0.360 0.815 0.865
O 0.416 0.577 0.819
O 0.347 0.062 0.306
O 0.410 0.696 0.065
O 0.929 0.427 0.834
O 0.900 0.187 0.886
O 0.121 0.242 0.748
O 0.090 0.577 0.147
O 0.857 0.725 0.052
O 0.135 0.276 0.954
O 0.632 0.942 0.701
O 0.462 0.768 0.667
O 0.687 0.813 0.530
O 0.735 0.574 0.489
O 0.518 0.733 0.389
O 0.795 0.271 0.286
O 0.278 0.427 0.494
O 0.229 0.192 0.552
O 0.282 0.307 0.243
O 0.453 0.231 0.412
O 0.186 0.734 0.729
O 0.473 0.270 0.617
O 0.958 0.940 0.367
O 0.799 0.757 0.336
O 0.013 0.814 0.194
O 0.025 0.062 0.648
O 0.941 0.303 0.583
O 0.084 0.700 0.391
Rb has 8 O at 2.79–3.17 Å; K has 7 O at 2.68–3.02 Å; Tl has 7 or 8 O at 2.70–3.16 Å; P has 4 O at 1.48–1.63 Å.
By those neighbours, the Rb polyhedra share edges with one another and form chains; the K polyhedra share edges and faces with one another and form isolated groups; the Tl polyhedra share edges and faces with one another and form isolated groups; the P polyhedra share corners with one another and form chains. All the bonds between cations and anions together form a three-dimensional network.
Volume 16.75 Å³/atom. Energy +11.4 meV/atom above DFT's lowest, where the learned potential had +4.2 above its own lowest of these.
On the final k-mesh, 3×3×2, the largest force is 0.026 eV/Å.
The gap is 5.02 eV, and direct to within 0.005 eV.
The valence top lies at k = (0.333, 0.333, 0.500) in the calculated cell's axes, and is, by the weights at the k-mesh's own edge, 58% O p and 40% Tl s. Its inverse masses along x, y and z are 0.17, 0.05 and 0.01 per electron mass.
The conduction bottom lies at k = (0.333, 0.000, 0.500) in the calculated cell's axes, and is, by the weights at the k-mesh's own edge, 55% Tl p, 18% O p and 16% O s. Its inverse masses along x, y and z are 0.33, 0.33 and 0.55 per electron mass.
The relaxation and the bands in r²SCAN+rVV10 took 9926 s on 16 CPU cores (Intel(R) Xeon(R) Processor).
In our DFT code, on that code's own k-mesh, r²SCAN without rVV10 gives a gap of 5.07 eV and the hybrid with 37.7% exact exchange 7.62 eV. That share is 1/ε∞, with ε∞ = 2.65 from r²SCAN's linear response for F1-1, since this one's own ε∞ wasn't calculated. Adding the shift gives 7.58 eV.

F3-1576, an ordering of polymorph F3, has 60 atoms in the cell that was calculated.
Relaxed:
P1; a 8.504, b 10.456, c 11.563, α 83.9, β 84.6, γ 81.2
K 0.694 0.567 0.961
K 0.364 0.570 0.291
Rb 0.316 0.431 0.020
Rb 0.988 0.435 0.353
K 0.578 0.897 0.163
Rb 0.246 0.897 0.498
K 0.090 0.103 0.171
Rb 0.911 0.897 0.832
Tl 0.650 0.432 0.684
Tl 0.029 0.567 0.632
Tl 0.761 0.106 0.503
Tl 0.424 0.103 0.837
P 0.726 0.193 0.962
P 0.693 0.284 0.194
P 0.347 0.714 0.774
P 0.311 0.809 0.005
P 0.011 0.717 0.103
P 0.020 0.285 0.865
P 0.676 0.718 0.433
P 0.639 0.810 0.668
P 0.397 0.189 0.292
P 0.357 0.288 0.524
P 0.061 0.196 0.629
P 0.973 0.814 0.332
O 0.608 0.417 0.167
O 0.566 0.181 0.216
O 0.792 0.227 0.079
O 0.682 0.060 0.978
O 0.609 0.303 0.916
O 0.745 0.704 0.731
O 0.302 0.943 0.040
O 0.133 0.772 0.000
O 0.360 0.819 0.866
O 0.419 0.583 0.821
O 0.357 0.055 0.304
O 0.414 0.701 0.067
O 0.936 0.420 0.844
O 0.892 0.183 0.881
O 0.118 0.239 0.747
O 0.083 0.588 0.154
O 0.853 0.737 0.055
O 0.132 0.252 0.958
O 0.630 0.945 0.700
O 0.463 0.771 0.668
O 0.683 0.819 0.529
O 0.745 0.586 0.480
O 0.517 0.741 0.384
O 0.810 0.256 0.285
O 0.275 0.421 0.489
O 0.228 0.187 0.551
O 0.279 0.297 0.244
O 0.454 0.225 0.412
O 0.186 0.738 0.730
O 0.469 0.266 0.618
O 0.967 0.948 0.366
O 0.795 0.778 0.332
O 0.016 0.826 0.193
O 0.022 0.061 0.647
O 0.941 0.302 0.579
O 0.079 0.706 0.392
Rb has 7 or 8 O at 2.78–3.17 Å; K has 7 or 8 O at 2.72–3.16 Å; Tl has 7 or 8 O at 2.70–3.19 Å; P has 4 O at 1.48–1.63 Å.
By those neighbours, the Rb polyhedra share corners and edges with one another and form isolated groups; the K polyhedra share corners and edges with one another and form chains; the Tl polyhedra share corners, edges and faces with one another and form isolated groups; the P polyhedra share corners with one another and form chains. All the bonds between cations and anions together form a three-dimensional network.
Volume 16.79 Å³/atom. Energy +13.4 meV/atom above DFT's lowest, where the learned potential had +5.9 above its own lowest of these.
On the final k-mesh, 3×3×2, the largest force is 0.037 eV/Å.
The gap is 5.01 eV, and direct to within 0.005 eV.
The valence top lies at k = (0.333, 0.000, 0.000) in the calculated cell's axes, and is, by the weights at the k-mesh's own edge, 59% O p and 39% Tl s. Its inverse masses along x, y and z are 0.16, 0.13 and 0.01 per electron mass.
The conduction bottom lies at k = (0.333, 0.000, 0.500) in the calculated cell's axes, and is, by the weights at the k-mesh's own edge, 55% Tl p, 18% O p and 16% O s. Its inverse masses along x, y and z are 0.41, 0.55 and 0.35 per electron mass.
The relaxation and the bands in r²SCAN+rVV10 took 11524 s on 16 CPU cores (AMD EPYC).
In our DFT code, on that code's own k-mesh, r²SCAN without rVV10 gives a gap of 5.07 eV and the hybrid with 37.7% exact exchange 7.63 eV. That share is 1/ε∞, with ε∞ = 2.65 from r²SCAN's linear response for F1-1, since this one's own ε∞ wasn't calculated. Adding the shift gives 7.57 eV.

F3-243, an ordering of polymorph F3, has 60 atoms in the cell that was calculated.
Relaxed:
P1; a 8.466, b 10.481, c 11.547, α 83.7, β 84.7, γ 81.1
Rb 0.361 0.567 0.294
K 0.025 0.566 0.626
Rb 0.751 0.105 0.504
K 0.573 0.900 0.162
K 0.421 0.104 0.839
Rb 0.249 0.898 0.499
K 0.092 0.105 0.171
Rb 0.909 0.894 0.831
Tl 0.700 0.568 0.965
Tl 0.647 0.434 0.689
Tl 0.308 0.430 0.018
Tl 0.978 0.433 0.354
P 0.726 0.191 0.960
P 0.698 0.283 0.194
P 0.344 0.711 0.771
P 0.308 0.814 0.000
P 0.011 0.719 0.106
P 0.027 0.280 0.862
P 0.676 0.725 0.431
P 0.638 0.810 0.666
P 0.397 0.194 0.293
P 0.356 0.285 0.530
P 0.062 0.191 0.629
P 0.977 0.816 0.336
O 0.613 0.417 0.168
O 0.569 0.182 0.219
O 0.792 0.228 0.077
O 0.683 0.058 0.978
O 0.607 0.299 0.912
O 0.752 0.704 0.723
O 0.297 0.949 0.030
O 0.131 0.772 0.001
O 0.351 0.820 0.860
O 0.416 0.582 0.824
O 0.356 0.060 0.309
O 0.416 0.710 0.064
O 0.949 0.415 0.832
O 0.894 0.181 0.880
O 0.128 0.222 0.749
O 0.075 0.585 0.151
O 0.848 0.750 0.064
O 0.138 0.248 0.957
O 0.620 0.942 0.705
O 0.464 0.763 0.666
O 0.678 0.827 0.527
O 0.747 0.593 0.479
O 0.519 0.748 0.380
O 0.816 0.254 0.284
O 0.270 0.419 0.506
O 0.229 0.182 0.549
O 0.280 0.301 0.242
O 0.454 0.234 0.413
O 0.184 0.730 0.724
O 0.470 0.254 0.623
O 0.973 0.952 0.365
O 0.797 0.785 0.330
O 0.033 0.819 0.199
O 0.019 0.058 0.643
O 0.945 0.302 0.585
O 0.072 0.708 0.405
Rb has 7 or 8 O at 2.79–3.11 Å; K has 7 or 8 O at 2.70–3.10 Å; Tl has 6 or 7 O at 2.72–3.23 Å (uncounted ones from 3.31); P has 4 O at 1.48–1.63 Å.
By those neighbours, the Rb polyhedra share edges with one another and form isolated groups; the K polyhedra share edges with one another and form isolated groups; the Tl polyhedra share edges and faces with one another and form chains; the P polyhedra share corners with one another and form chains. All the bonds between cations and anions together form a three-dimensional network.
Volume 16.72 Å³/atom. Energy +12.3 meV/atom above DFT's lowest, where the learned potential had +4.9 above its own lowest of these.
On the final k-mesh, 3×3×2, the largest force is 0.032 eV/Å.
The gap is 4.78 eV, and the smallest direct one 4.86 eV.
The valence top lies at k = (0.333, 0.333, 0.000) in the calculated cell's axes, and is, by the weights at the k-mesh's own edge, 63% O p and 36% Tl s. Its inverse masses along x, y and z are 0.51, 0.12 and 0.55 per electron mass.
The conduction bottom lies at k = (-0.333, 0.333, 0.500) in the calculated cell's axes, and is, by the weights at the k-mesh's own edge, 54% Tl p, 19% O s, 16% O p and 3% K s. Its inverse masses along x, y and z are 0.56, 0.46 and 0.60 per electron mass.
The relaxation and the bands in r²SCAN+rVV10 took 12306 s on 16 CPU cores (AMD EPYC).
In our DFT code, on that code's own k-mesh, r²SCAN without rVV10 gives a gap of 4.82 eV and the hybrid with 37.7% exact exchange 7.42 eV. That share is 1/ε∞, with ε∞ = 2.65 from r²SCAN's linear response for F1-1, since this one's own ε∞ wasn't calculated. Adding the shift gives 7.37 eV.

F3-880, an ordering of polymorph F3, has 60 atoms in the cell that was calculated.
Relaxed:
P1; a 8.477, b 10.513, c 11.511, α 83.9, β 84.9, γ 81.2
K 0.693 0.567 0.960
Rb 0.375 0.567 0.296
Rb 0.316 0.434 0.015
Rb 0.984 0.435 0.353
Rb 0.578 0.901 0.164
K 0.244 0.902 0.497
K 0.090 0.103 0.171
K 0.915 0.898 0.831
Tl 0.652 0.432 0.685
Tl 0.029 0.570 0.635
Tl 0.764 0.103 0.502
Tl 0.423 0.099 0.834
P 0.728 0.188 0.957
P 0.695 0.277 0.192
P 0.343 0.723 0.766
P 0.303 0.809 0.001
P 0.006 0.716 0.100
P 0.021 0.285 0.865
P 0.677 0.723 0.440
P 0.645 0.811 0.675
P 0.392 0.194 0.295
P 0.357 0.286 0.529
P 0.065 0.190 0.630
P 0.977 0.812 0.332
O 0.615 0.411 0.159
O 0.562 0.180 0.218
O 0.791 0.214 0.079
O 0.686 0.055 0.965
O 0.609 0.299 0.914
O 0.740 0.702 0.743
O 0.292 0.941 0.040
O 0.126 0.771 0.996
O 0.351 0.823 0.862
O 0.409 0.590 0.811
O 0.347 0.062 0.314
O 0.410 0.700 0.061
O 0.935 0.419 0.843
O 0.894 0.182 0.878
O 0.119 0.240 0.746
O 0.076 0.587 0.151
O 0.847 0.738 0.051
O 0.133 0.253 0.959
O 0.644 0.945 0.708
O 0.465 0.782 0.666
O 0.703 0.817 0.538
O 0.739 0.587 0.480
O 0.514 0.757 0.397
O 0.811 0.252 0.284
O 0.267 0.417 0.502
O 0.234 0.181 0.554
O 0.277 0.301 0.243
O 0.454 0.234 0.413
O 0.184 0.751 0.716
O 0.473 0.263 0.621
O 0.977 0.946 0.365
O 0.796 0.780 0.336
O 0.013 0.823 0.192
O 0.030 0.054 0.652
O 0.943 0.290 0.575
O 0.081 0.703 0.393
Rb has 7 or 8 O at 2.80–3.16 Å; K has 7 or 8 O at 2.70–3.12 Å; Tl has 7 or 8 O at 2.70–3.29 Å; P has 4 O at 1.48–1.63 Å.
By those neighbours, the Rb polyhedra share corners, edges and faces with one another and form isolated groups; the K polyhedra share edges with one another and form isolated groups; the Tl polyhedra share corners, edges and faces with one another and form isolated groups; the P polyhedra share corners with one another and form chains. All the bonds between cations and anions together form a three-dimensional network.
Volume 16.76 Å³/atom. Energy +12.6 meV/atom above DFT's lowest, where the learned potential had +5.4 above its own lowest of these.
On the final k-mesh, 3×3×2, the largest force is 0.027 eV/Å.
The gap is 5.05 eV, and direct.
The valence top lies at k = (0.333, 0.000, 0.500) in the calculated cell's axes, and is, by the weights at the k-mesh's own edge, 59% O p and 39% Tl s. Its inverse masses along x, y and z are 0.15, 0.25 and 0.01 per electron mass.
The conduction bottom lies at k = (0.333, 0.000, 0.500) in the calculated cell's axes, and is, by the weights at the k-mesh's own edge, 55% Tl p, 17% O s and 17% O p. Its inverse masses along x, y and z are 0.39, 0.56 and 0.35 per electron mass.
The relaxation and the bands in r²SCAN+rVV10 took 21747 s on 16 CPU cores (Intel(R) Xeon(R) Processor).
In our DFT code, on that code's own k-mesh, r²SCAN without rVV10 gives a gap of 5.11 eV and the hybrid with 37.7% exact exchange 7.67 eV. That share is 1/ε∞, with ε∞ = 2.65 from r²SCAN's linear response for F1-1, since this one's own ε∞ wasn't calculated. Adding the shift gives 7.61 eV.

S1390, an ordered state, has 30 atoms in the cell that was calculated.
Relaxed:
P1; a 4.529, b 6.991, c 15.707, α 87.1, β 89.7, γ 89.9
K 0.497 0.512 0.105
K 0.999 0.103 0.972
Rb 0.524 0.844 0.424
Rb 0.023 0.313 0.320
Tl 0.525 0.283 0.754
Tl 0.024 0.665 0.667
P 0.062 0.559 0.918
P 0.554 0.055 0.159
P 0.077 0.130 0.567
P 0.560 0.794 0.857
P 0.053 0.821 0.221
P 0.577 0.376 0.510
O 0.384 0.856 0.184
O 0.523 0.190 0.229
O 0.984 0.491 0.006
O 0.511 0.435 0.420
O 0.980 0.621 0.202
O 0.891 0.757 0.891
O 0.390 0.647 0.923
O 0.490 0.995 0.877
O 0.039 0.163 0.659
O 0.484 0.124 0.071
O 0.041 0.423 0.848
O 0.912 0.296 0.510
O 0.411 0.176 0.536
O 0.537 0.515 0.578
O 0.026 0.887 0.309
O 0.529 0.730 0.768
O 0.009 0.940 0.533
O 0.885 0.970 0.155
Rb has 7 O at 2.79–3.25 Å; K has 8 O at 2.70–3.02 Å; Tl has 6 or 7 O at 2.72–3.24 Å; P has 4 O at 1.48–1.62 Å.
By those neighbours, the Rb polyhedra share corners and edges with one another and form sheets; the K polyhedra share edges with one another and form chains; the Tl polyhedra share edges and faces with one another and form chains; the P polyhedra share corners with one another and form chains. All the bonds between cations and anions together form a three-dimensional network.
Volume 16.56 Å³/atom. Energy +12.5 meV/atom above DFT's lowest, where the learned potential had +5.5 above its own lowest of these.
On the final k-mesh, 5×4×2, the largest force is 0.039 eV/Å.
The gap is 4.59 eV, and the smallest direct one 4.94 eV.
The valence top lies at Y, and is, by the weights at the k-mesh's own edge, 62% O p and 36% Tl s. Its inverse masses along x, y and z are 0.18, 0.45 and 0.02 per electron mass.
The conduction bottom lies at k = (0.000, 0.250, 0.500) in the calculated cell's axes, and is, by the weights at the k-mesh's own edge, 52% Tl p, 21% O s, 14% O p and 4% K s. Its inverse masses along x, y and z are 1.49, 1.10 and 0.47 per electron mass.
The relaxation and the bands in r²SCAN+rVV10 took 2134 s on 16 CPU cores (Intel(R) Xeon(R) Processor).
In our DFT code, on that code's own k-mesh, r²SCAN without rVV10 gives a gap of 4.71 eV and the hybrid with 37.7% exact exchange 7.31 eV. That share is 1/ε∞, with ε∞ = 2.65 from r²SCAN's linear response for F1-1, since this one's own ε∞ wasn't calculated. Adding the shift gives 7.19 eV.

S1487, an ordered state, has 30 atoms in the cell that was calculated.
Relaxed:
P1; a 7.383, b 7.390, c 9.825, α 83.2, β 82.4, γ 67.1
K 0.981 0.379 0.144
K 0.459 0.866 0.181
Rb 0.617 0.534 0.520
Rb 0.994 0.977 0.472
Tl 0.814 0.695 0.805
Tl 0.439 0.253 0.860
P 0.965 0.163 0.828
P 0.129 0.429 0.475
P 0.470 0.069 0.504
P 0.459 0.350 0.264
P 0.978 0.890 0.072
P 0.304 0.802 0.857
O 0.384 0.264 0.166
O 0.407 0.634 0.771
O 0.159 0.741 0.976
O 0.867 0.057 0.954
O 0.847 0.783 0.124
O 0.590 0.459 0.218
O 0.144 0.973 0.768
O 0.289 0.257 0.565
O 0.043 0.294 0.884
O 0.612 0.986 0.610
O 0.823 0.245 0.722
O 0.424 0.886 0.921
O 0.014 0.347 0.407
O 0.057 0.979 0.167
O 0.570 0.181 0.382
O 0.277 0.496 0.362
O 0.396 0.939 0.443
O 0.023 0.596 0.563
Rb has 8 O at 2.75–3.29 Å; K has 6 O at 2.59–2.79 Å; Tl has 4 or 8 O at 2.67–3.23 Å (uncounted ones from 3.28); P has 4 O at 1.48–1.64 Å.
By those neighbours, the Rb polyhedra share corners and faces with one another and form sheets; the K polyhedra share edges with one another and form chains; the Tl polyhedra share corners and edges with one another and form chains; the P polyhedra share corners with one another and form isolated groups. All the bonds between cations and anions together form a three-dimensional network.
Volume 16.27 Å³/atom. Energy +13.0 meV/atom above DFT's lowest, where the learned potential had +6.9 above its own lowest of these.
On the final k-mesh, 4×4×3, the largest force is 0.006 eV/Å.
The gap is 4.96 eV, and the smallest direct one 4.98 eV.
The valence top lies at k = (0.500, 0.250, 0.000) in the calculated cell's axes, and is, by the weights at the k-mesh's own edge, 63% O p and 34% Tl s. Its inverse masses along x, y and z are 0.08, 0.12 and 0.12 per electron mass.
The conduction bottom lies at T, and is, by the weights at the k-mesh's own edge, 62% Tl p, 14% O s and 13% O p. Its inverse masses along x, y and z are 1.30, 0.26 and 0.20 per electron mass.
The relaxation and the bands in r²SCAN+rVV10 took 3921 s on 16 CPU cores (Intel(R) Xeon(R) Processor).
In our DFT code, on that code's own k-mesh, r²SCAN without rVV10 gives a gap of 5.14 eV and the hybrid with 37.7% exact exchange 7.77 eV. That share is 1/ε∞, with ε∞ = 2.65 from r²SCAN's linear response for F1-1, since this one's own ε∞ wasn't calculated. Adding the shift gives 7.59 eV.

S1488, an ordered state of polymorph S1487, has 30 atoms in the cell that was calculated.
Relaxed:
P1; a 7.373, b 7.389, c 9.815, α 83.1, β 82.4, γ 67.2
K 0.977 0.368 0.150
K 0.457 0.852 0.188
Rb 0.817 0.702 0.812
Rb 0.987 0.986 0.473
Tl 0.433 0.259 0.862
Tl 0.614 0.539 0.529
P 0.965 0.165 0.828
P 0.130 0.434 0.475
P 0.468 0.068 0.503
P 0.457 0.341 0.259
P 0.976 0.884 0.069
P 0.307 0.808 0.858
O 0.377 0.253 0.166
O 0.417 0.641 0.771
O 0.161 0.740 0.972
O 0.867 0.054 0.951
O 0.846 0.773 0.114
O 0.590 0.447 0.205
O 0.147 0.977 0.767
O 0.289 0.258 0.563
O 0.039 0.296 0.887
O 0.610 0.987 0.609
O 0.823 0.245 0.721
O 0.420 0.895 0.926
O 0.006 0.357 0.411
O 0.049 0.970 0.169
O 0.568 0.175 0.378
O 0.278 0.492 0.355
O 0.391 0.938 0.446
O 0.035 0.601 0.563
Rb has 8 O at 2.76–3.27 Å; K has 6 O at 2.59–2.81 Å; Tl has 4 or 8 O at 2.65–3.25 Å (uncounted ones from 3.33); P has 4 O at 1.48–1.64 Å.
By those neighbours, the Rb polyhedra share edges with one another and form isolated groups; the K polyhedra share edges with one another and form chains; the Tl polyhedra share edges with one another and form isolated groups; the P polyhedra share corners with one another and form isolated groups. All the bonds between cations and anions together form a three-dimensional network.
Volume 16.24 Å³/atom. Energy +12.9 meV/atom above DFT's lowest, where the learned potential had +6.9 above its own lowest of these.
On the final k-mesh, 4×4×3, the largest force is 0.011 eV/Å.
The gap is 4.92 eV, and the smallest direct one 5.00 eV.
The valence top lies at Z, and is, by the weights at the k-mesh's own edge, 61% O p and 36% Tl s. Its inverse masses along x, y and z are 0.07, 0.17 and 0.00 per electron mass.
The conduction bottom lies at R, and is, by the weights at the k-mesh's own edge, 68% Tl p, 12% O s and 12% O p. Its inverse masses along x, y and z are 0.88, 1.04 and 0.78 per electron mass.
The relaxation and the bands in r²SCAN+rVV10 took 2871 s on 16 CPU cores (Intel(R) Xeon(R) Processor).
In our DFT code, on that code's own k-mesh, r²SCAN without rVV10 gives a gap of 5.10 eV and the hybrid with 37.7% exact exchange 7.71 eV. That share is 1/ε∞, with ε∞ = 2.65 from r²SCAN's linear response for F1-1, since this one's own ε∞ wasn't calculated. Adding the shift gives 7.53 eV.

S1489, an ordered state of polymorph S1491, has 60 atoms in the cell that was calculated.
Its relaxation, from the learned potential's structure, with the volume in Å³/atom, the pressure in GPa, the largest force in eV/Å and the energy in meV/atom above the last step's:
16.347 +0.75 0.299 +0.88
16.022 +1.24 0.334 +0.81
16.145 -0.15 0.094 +0.15
16.255 -0.30 0.077 +0.14
16.184 +0.05 0.035 +0.02
16.184 -0.02 0.041 +0.02
16.193 -0.03 0.009 0.00
Relaxed:
P1; a 8.125, b 10.978, c 11.794, α 105.8, β 101.1, γ 98.4
K 0.117 0.930 0.330
K 0.292 0.616 0.172
K 0.149 0.841 0.672
K 0.788 0.598 0.325
Rb 0.103 0.290 0.825
Rb 0.450 0.623 0.822
Rb 0.644 0.950 0.175
Rb 0.760 0.963 0.823
Tl 0.446 0.266 0.325
Tl 0.477 0.172 0.671
Tl 0.970 0.277 0.173
Tl 0.823 0.509 0.673
P 0.477 0.861 0.455
P 0.524 0.635 0.532
P 0.852 0.721 0.039
P 0.482 0.115 0.968
P 0.812 0.199 0.463
P 0.850 0.966 0.533
P 0.165 0.048 0.039
P 0.821 0.441 0.966
P 0.152 0.539 0.463
P 0.180 0.304 0.536
P 0.505 0.398 0.048
P 0.164 0.773 0.954
O 0.346 0.791 0.019
O 0.769 0.803 0.975
O 0.890 0.843 0.465
O 0.343 0.885 0.524
O 0.510 0.715 0.436
O 0.333 0.617 0.555
O 0.371 0.085 0.061
O 0.117 0.907 0.939
O 0.639 0.714 0.653
O 0.836 0.729 0.165
O 0.413 0.020 0.845
O 0.454 0.877 0.333
O 0.664 0.130 0.031
O 0.082 0.133 0.977
O 0.214 0.179 0.467
O 0.676 0.222 0.530
O 0.843 0.053 0.442
O 0.655 0.946 0.548
O 0.710 0.423 0.063
O 0.441 0.251 0.958
O 0.958 0.040 0.656
O 0.131 0.042 0.157
O 0.750 0.340 0.846
O 0.792 0.220 0.342
O 0.003 0.456 0.030
O 0.423 0.479 0.982
O 0.562 0.510 0.468
O 0.019 0.572 0.530
O 0.170 0.391 0.445
O 0.988 0.285 0.556
O 0.055 0.743 0.047
O 0.784 0.575 0.948
O 0.294 0.378 0.657
O 0.483 0.410 0.173
O 0.100 0.679 0.829
O 0.137 0.557 0.341
Rb has 8 O at 2.76–3.19 Å; K has 7 or 8 O at 2.66–3.11 Å (uncounted ones from 3.20); Tl has 6 to 8 O at 2.64–3.19 Å (uncounted ones from 3.21); P has 4 O at 1.48–1.62 Å.
By those neighbours, the Rb polyhedra share edges with one another and form chains; the K polyhedra share corners and edges with one another and form chains; the Tl polyhedra share corners and edges with one another and form chains; the P polyhedra share corners with one another and form chains. All the bonds between cations and anions together form a three-dimensional network.

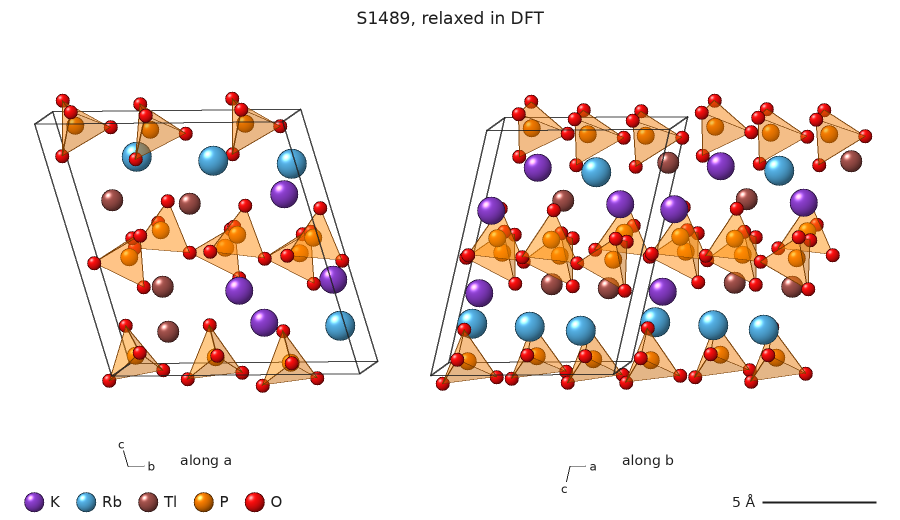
S1489, relaxed in DFT, seen along a (left) and along b (right), with its conventional cell outlined. Polyhedra are drawn round P, and the bonds of Rb, K and Tl are left out.

Volume 16.19 Å³/atom. Energy +11.0 meV/atom above DFT's lowest, where the learned potential had +7.2 above its own lowest of these.
On the final k-mesh, 3×3×2, the largest force is 0.009 eV/Å.
The gap is 5.22 eV, and the smallest direct one 5.24 eV.
The valence top lies at k = (0.000, 0.000, 0.000) in the calculated cell's axes, and is, by the weights at the k-mesh's own edge, 58% O p and 40% Tl s. Its inverse masses along x, y and z are -0.07, 0.01 and 0.12 per electron mass.
The conduction bottom lies at k = (-0.333, 0.333, 0.500) in the calculated cell's axes, and is, by the weights at the k-mesh's own edge, 57% Tl p, 14% O p, 14% O s and 3% Rb s. Its inverse masses along x, y and z are 0.46, 0.19 and 0.06 per electron mass.
The relaxation and the bands in r²SCAN+rVV10 took 7898 s on 16 CPU cores (AMD EPYC).
In our DFT code, on that code's own k-mesh, r²SCAN without rVV10 gives a gap of 5.30 eV and the hybrid with 37.7% exact exchange 7.87 eV. That share is 1/ε∞, with ε∞ = 2.65 from r²SCAN's linear response for F1-1, since this one's own ε∞ wasn't calculated. Adding the shift gives 7.80 eV.
The density of states per eV and atom, smeared by 0.1 eV, against the energy in eV from the valence top. An orbital's share counts only what lies in the atoms' spheres. Energies with no states are left out. Columns: total, O s, O p, K d, Rb p, Tl s, Tl p.
-8.0: 0.18 0.00 0.01 0.00 0.14 0.00 0.00
-6.2: 0.04 0.00 0.02 0.00 0.00 0.00 0.00
-6.0: 0.26 0.02 0.12 0.00 0.00 0.01 0.00
-5.8: 0.70 0.06 0.34 0.00 0.01 0.01 0.00
-5.6: 0.75 0.06 0.38 0.00 0.01 0.00 0.00
-5.4: 0.44 0.03 0.23 0.00 0.00 0.00 0.00
-5.2: 0.53 0.04 0.28 0.00 0.01 0.01 0.00
-5.0: 0.57 0.04 0.30 0.00 0.01 0.00 0.00
-4.8: 0.53 0.04 0.29 0.00 0.01 0.00 0.00
-4.6: 0.20 0.01 0.11 0.00 0.00 0.00 0.00
-4.4: 0.28 0.01 0.15 0.00 0.00 0.02 0.00
-4.2: 0.32 0.01 0.18 0.00 0.00 0.02 0.00
-4.0: 0.46 0.02 0.27 0.00 0.00 0.01 0.00
-3.8: 0.44 0.02 0.26 0.00 0.00 0.01 0.00
-3.6: 0.43 0.02 0.26 0.00 0.00 0.01 0.00
-3.4: 0.41 0.01 0.24 0.00 0.00 0.02 0.00
-3.2: 0.51 0.01 0.32 0.00 0.00 0.02 0.00
-3.0: 0.63 0.01 0.41 0.00 0.00 0.01 0.00
-2.8: 0.43 0.01 0.28 0.00 0.00 0.01 0.00
-2.6: 0.46 0.01 0.29 0.00 0.00 0.01 0.00
-2.4: 0.61 0.01 0.39 0.00 0.00 0.01 0.00
-2.2: 0.77 0.00 0.49 0.00 0.00 0.00 0.00
-2.0: 0.56 0.00 0.36 0.00 0.00 0.01 0.00
-1.8: 0.52 0.00 0.35 0.00 0.00 0.01 0.00
-1.6: 0.57 0.00 0.38 0.00 0.00 0.02 0.00
-1.4: 0.72 0.00 0.49 0.00 0.00 0.02 0.00
-1.2: 1.12 0.00 0.78 0.00 0.00 0.02 0.00
-1.0: 1.02 0.00 0.71 0.00 0.00 0.02 0.00
-0.8: 0.95 0.00 0.68 0.00 0.00 0.01 0.00
-0.6: 0.72 0.00 0.53 0.00 0.00 0.01 0.00
-0.4: 0.16 0.00 0.09 0.00 0.00 0.03 0.00
-0.2: 0.32 0.00 0.16 0.00 0.00 0.08 0.00
0.0: 0.21 0.00 0.10 0.00 0.00 0.06 0.00
0.2: 0.01 0.00 0.01 0.00 0.00 0.00 0.00
5.0: 0.01 0.00 0.00 0.00 0.00 0.00 0.00
5.2: 0.11 0.01 0.01 0.00 0.00 0.00 0.03
5.4: 0.10 0.01 0.01 0.00 0.00 0.00 0.02
5.6: 0.13 0.01 0.01 0.00 0.00 0.00 0.02
5.8: 0.22 0.01 0.01 0.00 0.00 0.00 0.05
6.0: 0.30 0.01 0.02 0.00 0.00 0.00 0.07
6.2: 0.24 0.01 0.02 0.00 0.00 0.00 0.06
6.4: 0.15 0.01 0.01 0.00 0.00 0.00 0.03
6.6: 0.16 0.01 0.01 0.00 0.00 0.00 0.03
6.8: 0.20 0.01 0.02 0.00 0.00 0.00 0.05
7.0: 0.20 0.01 0.01 0.00 0.00 0.00 0.04
7.2: 0.13 0.01 0.01 0.00 0.00 0.00 0.02
7.4: 0.10 0.00 0.01 0.00 0.00 0.00 0.01
7.6: 0.21 0.01 0.02 0.01 0.00 0.00 0.03
7.8: 0.24 0.01 0.02 0.01 0.00 0.00 0.02
8.0: 0.24 0.01 0.03 0.01 0.00 0.00 0.01
8.2: 0.37 0.02 0.04 0.02 0.00 0.00 0.01
8.4: 0.49 0.02 0.06 0.02 0.00 0.00 0.01
8.6: 0.61 0.03 0.08 0.03 0.00 0.00 0.01
8.8: 0.65 0.03 0.09 0.03 0.00 0.00 0.01
9.0: 0.65 0.03 0.09 0.03 0.00 0.00 0.01
9.2: 0.60 0.03 0.08 0.03 0.00 0.00 0.01
9.4: 0.56 0.02 0.07 0.03 0.00 0.00 0.01
9.6: 0.55 0.01 0.07 0.04 0.00 0.00 0.01
9.8: 0.56 0.01 0.08 0.04 0.00 0.00 0.01
10.0: 0.56 0.01 0.08 0.04 0.00 0.00 0.01
10.2: 0.57 0.01 0.08 0.05 0.00 0.00 0.01
10.4: 0.53 0.01 0.07 0.05 0.00 0.00 0.01
10.6: 0.51 0.01 0.07 0.05 0.00 0.00 0.01

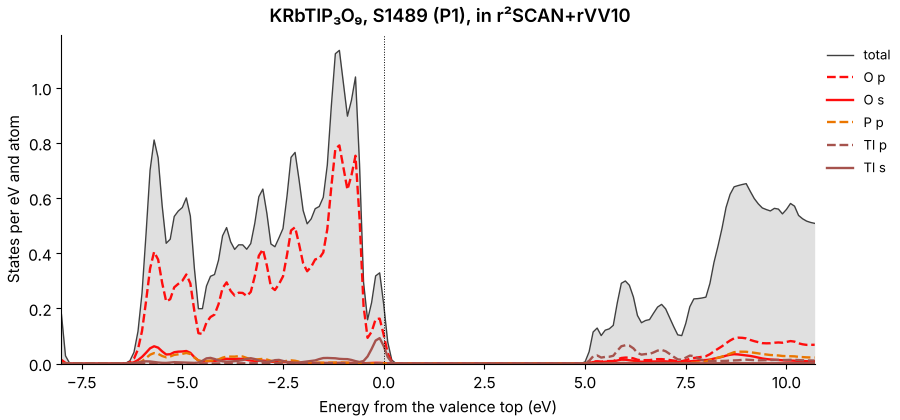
Density of states of S1489, smeared by 0.1 eV. The gap on the k-mesh is 5.22 eV. The valence top has most weight on O p, and the conduction bottom on Tl p. No bands along a path were calculated for this cell of 60 atoms.

S1490, an ordered state, has 60 atoms in the cell that was calculated.
Relaxed:
P1; a 8.249, b 11.466, c 11.501, α 107.3, β 103.4, γ 94.7
K 0.817 0.234 0.847
K 0.909 0.838 0.650
K 0.638 0.249 0.177
K 0.240 0.173 0.652
Rb 0.479 0.901 0.846
Rb 0.846 0.965 0.315
Rb 0.572 0.503 0.651
Rb 0.143 0.567 0.850
Tl 0.311 0.915 0.178
Tl 0.176 0.300 0.317
Tl 0.982 0.576 0.182
Tl 0.502 0.637 0.315
P 0.924 0.317 0.562
P 0.563 0.430 0.937
P 0.939 0.045 0.036
P 0.574 0.188 0.462
P 0.596 0.981 0.564
P 0.220 0.101 0.934
P 0.613 0.700 0.035
P 0.239 0.865 0.474
P 0.251 0.647 0.558
P 0.889 0.773 0.935
P 0.277 0.370 0.033
P 0.897 0.525 0.465
O 0.052 0.126 0.982
O 0.272 0.238 0.929
O 0.650 0.118 0.561
O 0.721 0.307 0.517
O 0.418 0.234 0.486
O 0.642 0.885 0.464
O 0.691 0.399 0.033
O 0.441 0.733 0.013
O 0.664 0.989 0.699
O 0.174 0.018 0.800
O 0.034 0.044 0.162
O 0.578 0.116 0.332
O 0.719 0.787 0.981
O 0.929 0.911 0.931
O 0.307 0.789 0.569
O 0.394 0.979 0.532
O 0.090 0.920 0.503
O 0.309 0.559 0.458
O 0.349 0.073 0.031
O 0.108 0.408 0.008
O 0.305 0.645 0.690
O 0.850 0.692 0.802
O 0.709 0.707 0.164
O 0.233 0.791 0.343
O 0.394 0.454 0.983
O 0.616 0.568 0.934
O 0.971 0.458 0.568
O 0.049 0.641 0.513
O 0.747 0.580 0.490
O 0.985 0.228 0.464
O 0.022 0.748 0.033
O 0.772 0.086 0.018
O 0.979 0.317 0.695
O 0.519 0.347 0.803
O 0.367 0.371 0.161
O 0.891 0.442 0.336
Rb has 6 or 8 O at 2.80–3.13 Å; K has 6 or 8 O at 2.70–3.09 Å; Tl has 6 O at 2.76–3.01 Å; P has 4 O at 1.48–1.62 Å.
By those neighbours, the Rb polyhedra share corners and edges with one another and form isolated groups and chains; the K polyhedra share corners and edges with one another and form chains; the Tl polyhedra share corners and edges with one another and form sheets; the P polyhedra share corners with one another and form chains. All the bonds between cations and anions together form a three-dimensional network.
Volume 16.62 Å³/atom. Energy +13.7 meV/atom above DFT's lowest, where the learned potential had +7.2 above its own lowest of these.
On the final k-mesh, 3×2×2, the largest force is 0.018 eV/Å.
The gap is 4.79 eV, and the smallest direct one 4.84 eV.
The valence top lies at k = (0.333, 0.500, 0.000) in the calculated cell's axes, and is, by the weights at the k-mesh's own edge, 61% O p and 36% Tl s. Its inverse masses along x, y and z are 0.17, 0.03 and 0.03 per electron mass.
The conduction bottom lies at k = (0.000, 0.000, 0.500) in the calculated cell's axes, and is, by the weights at the k-mesh's own edge, 38% Tl p, 25% O s, 11% K s, 11% O p and 7% Rb s. Its inverse masses along x, y and z are -0.10, 0.77 and 1.31 per electron mass.
The relaxation and the bands in r²SCAN+rVV10 took 7878 s on 16 CPU cores (AMD EPYC).
In our DFT code, on that code's own k-mesh, r²SCAN without rVV10 gives a gap of 4.88 eV and the hybrid with 37.7% exact exchange 7.48 eV. That share is 1/ε∞, with ε∞ = 2.65 from r²SCAN's linear response for F1-1, since this one's own ε∞ wasn't calculated. Adding the shift gives 7.39 eV.

S1491, an ordered state, has 60 atoms in the cell that was calculated.
Relaxed:
P1; a 8.157, b 10.919, c 11.792, α 106.1, β 100.6, γ 98.3
K 0.464 0.030 0.923
K 0.996 0.915 0.423
K 0.610 0.681 0.078
K 0.791 0.362 0.925
Rb 0.956 0.006 0.076
Rb 0.948 0.376 0.574
Rb 0.598 0.043 0.576
Rb 0.640 0.583 0.425
Tl 0.313 0.251 0.421
Tl 0.132 0.695 0.923
Tl 0.289 0.342 0.079
Tl 0.268 0.717 0.583
P 0.664 0.525 0.715
P 0.332 0.953 0.214
P 0.701 0.047 0.293
P 0.996 0.146 0.793
P 0.317 0.192 0.719
P 0.973 0.614 0.204
P 0.346 0.718 0.282
P 0.672 0.805 0.793
P 0.985 0.867 0.713
P 0.657 0.274 0.212
P 0.022 0.391 0.287
P 0.348 0.476 0.794
O 0.552 0.501 0.810
O 0.940 0.001 0.697
O 0.694 0.131 0.199
O 0.509 0.031 0.311
O 0.811 0.124 0.414
O 0.640 0.288 0.089
O 0.599 0.426 0.593
O 0.647 0.808 0.915
O 0.738 0.921 0.227
O 0.919 0.231 0.730
O 0.495 0.205 0.786
O 0.520 0.301 0.278
O 0.201 0.173 0.812
O 0.623 0.659 0.698
O 0.351 0.803 0.190
O 0.150 0.703 0.293
O 0.450 0.793 0.406
O 0.322 0.978 0.096
O 0.249 0.094 0.597
O 0.322 0.487 0.918
O 0.384 0.591 0.217
O 0.584 0.886 0.729
O 0.166 0.886 0.778
O 0.196 0.980 0.281
O 0.875 0.840 0.808
O 0.285 0.330 0.702
O 0.005 0.468 0.189
O 0.830 0.366 0.306
O 0.130 0.474 0.408
O 0.950 0.624 0.078
O 0.920 0.769 0.590
O 0.964 0.149 0.914
O 0.067 0.266 0.226
O 0.269 0.558 0.727
O 0.844 0.541 0.780
O 0.841 0.644 0.272
Rb has 8 O at 2.76–3.16 Å; K has 7 or 8 O at 2.65–3.14 Å (uncounted ones from 3.24); Tl has 7 or 8 O at 2.65–3.24 Å (uncounted ones from 3.34); P has 4 O at 1.48–1.62 Å.
By those neighbours, the Rb polyhedra share corners and edges with one another and form isolated groups and chains; the K polyhedra share corners and edges with one another and form chains; the Tl polyhedra share corners and edges with one another and form chains; the P polyhedra share corners with one another and form chains. All the bonds between cations and anions together form a three-dimensional network.
Volume 16.17 Å³/atom. Energy +11.0 meV/atom above DFT's lowest, where the learned potential had +7.2 above its own lowest of these.
On the final k-mesh, 3×3×2, the largest force is 0.022 eV/Å.
The gap is 5.41 eV, and the smallest direct one 5.43 eV.
The valence top lies at k = (0.000, 0.000, 0.000) in the calculated cell's axes, and is, by the weights at the k-mesh's own edge, 61% O p and 37% Tl s. Its inverse masses along x, y and z are 0.13, 0.15 and 0.54 per electron mass.
The conduction bottom lies at k = (0.333, 0.000, 0.000) in the calculated cell's axes, and is, by the weights at the k-mesh's own edge, 43% Tl p, 19% O s, 12% O p, 11% K s and 6% Rb s. Its inverse masses along x, y and z are 0.97, 0.52 and 0.66 per electron mass.
The relaxation and the bands in r²SCAN+rVV10 took 12657 s on 16 CPU cores (Intel(R) Xeon(R) Processor).
In our DFT code, on that code's own k-mesh, r²SCAN without rVV10 gives a gap of 5.41 eV and the hybrid with 37.7% exact exchange 8.05 eV. That share is 1/ε∞, with ε∞ = 2.65 from r²SCAN's linear response for F1-1, since this one's own ε∞ wasn't calculated. Adding the shift gives 8.04 eV.

S1493, an ordered state, has 60 atoms in the cell that was calculated.
Relaxed:
P1; a 8.308, b 11.439, c 11.601, α 109.2, β 102.9, γ 94.8
K 0.221 0.852 0.927
K 0.438 0.567 0.075
K 0.815 0.639 0.598
K 0.912 0.241 0.399
Rb 0.586 0.906 0.404
Rb 0.755 0.899 0.067
Rb 0.147 0.976 0.599
Rb 0.249 0.574 0.402
Tl 0.102 0.230 0.067
Tl 0.493 0.306 0.601
Tl 0.892 0.526 0.931
Tl 0.554 0.189 0.932
P 0.204 0.078 0.313
P 0.815 0.167 0.693
P 0.490 0.130 0.219
P 0.161 0.303 0.790
P 0.875 0.733 0.308
P 0.471 0.836 0.692
P 0.155 0.801 0.211
P 0.825 0.958 0.786
P 0.545 0.408 0.312
P 0.128 0.499 0.683
P 0.822 0.459 0.209
P 0.479 0.626 0.783
O 0.872 0.768 0.443
O 0.772 0.161 0.559
O 0.380 0.092 0.088
O 0.473 0.704 0.913
O 0.633 0.576 0.761
O 0.614 0.052 0.250
O 0.744 0.257 0.786
O 0.727 0.739 0.213
O 0.261 0.942 0.272
O 0.015 0.184 0.750
O 0.375 0.160 0.319
O 0.079 0.361 0.684
O 0.540 0.449 0.447
O 0.415 0.833 0.559
O 0.049 0.780 0.081
O 0.170 0.394 0.918
O 0.311 0.250 0.763
O 0.277 0.717 0.230
O 0.419 0.929 0.794
O 0.401 0.417 0.215
O 0.934 0.597 0.259
O 0.672 0.841 0.731
O 0.041 0.818 0.310
O 0.766 0.025 0.685
O 0.189 0.118 0.445
O 0.066 0.489 0.549
O 0.706 0.434 0.083
O 0.821 0.042 0.914
O 0.976 0.902 0.766
O 0.940 0.373 0.231
O 0.074 0.597 0.781
O 0.061 0.085 0.213
O 0.596 0.270 0.266
O 0.329 0.508 0.723
O 0.717 0.487 0.315
O 0.415 0.696 0.685
Rb has 6 or 8 O at 2.82–3.12 Å; K has 6 or 8 O at 2.68–3.07 Å; Tl has 6 or 8 O at 2.74–3.04 Å; P has 4 O at 1.48–1.62 Å.
By those neighbours, the Rb polyhedra share corners and edges with one another and form chains; the K polyhedra share corners and edges with one another and form isolated groups; the Tl polyhedra share corners and edges with one another and form chains; the P polyhedra share corners with one another and form chains. All the bonds between cations and anions together form a three-dimensional network.
Volume 16.68 Å³/atom. Energy +14.2 meV/atom above DFT's lowest, where the learned potential had +7.5 above its own lowest of these.
On the final k-mesh, 3×2×2, the largest force is 0.028 eV/Å.
The gap is 4.98 eV, and the smallest direct one 4.99 eV.
The valence top lies at k = (0.333, 0.000, 0.000) in the calculated cell's axes, and is, by the weights at the k-mesh's own edge, 62% O p and 36% Tl s. Its inverse masses along x, y and z are 0.16, 0.20 and 0.08 per electron mass.
The conduction bottom lies at k = (0.333, 0.000, 0.500) in the calculated cell's axes, and is, by the weights at the k-mesh's own edge, 50% Tl p, 18% O s, 15% O p and 6% K s. Its inverse masses along x, y and z are 0.52, 0.33 and 0.72 per electron mass.
The relaxation and the bands in r²SCAN+rVV10 took 10047 s on 16 CPU cores (AMD EPYC).
In our DFT code, on that code's own k-mesh, r²SCAN without rVV10 gives a gap of 5.09 eV and the hybrid with 37.7% exact exchange 7.70 eV. That share is 1/ε∞, with ε∞ = 2.65 from r²SCAN's linear response for F1-1, since this one's own ε∞ wasn't calculated. Adding the shift gives 7.58 eV.

S1494, an ordered state, has 60 atoms in the cell that was calculated.
Relaxed:
P1; a 8.338, b 11.370, c 11.438, α 106.7, β 95.0, γ 102.4
K 0.180 0.648 0.110
K 0.901 0.179 0.513
K 0.111 0.324 0.232
K 0.231 0.177 0.848
Rb 0.743 0.846 0.177
Rb 0.089 0.850 0.507
Rb 0.438 0.314 0.563
Rb 0.849 0.652 0.775
Tl 0.418 0.851 0.844
Tl 0.565 0.180 0.177
Tl 0.780 0.316 0.898
Tl 0.514 0.649 0.444
P 0.148 0.460 0.763
P 0.494 0.560 0.885
P 0.155 0.935 0.042
P 0.202 0.043 0.309
P 0.479 0.462 0.095
P 0.831 0.555 0.213
P 0.482 0.942 0.375
P 0.544 0.043 0.644
P 0.821 0.459 0.427
P 0.162 0.559 0.552
P 0.827 0.945 0.705
P 0.879 0.039 0.978
O 0.204 0.936 0.181
O 0.983 0.977 0.058
O 0.329 0.559 0.802
O 0.075 0.511 0.657
O 0.951 0.042 0.675
O 0.574 0.461 0.818
O 0.047 0.488 0.864
O 0.709 0.018 0.011
O 0.637 0.167 0.637
O 0.165 0.329 0.708
O 0.593 0.695 0.932
O 0.122 0.800 0.964
O 0.527 0.935 0.512
O 0.323 0.001 0.399
O 0.663 0.559 0.136
O 0.408 0.522 0.995
O 0.277 0.033 0.009
O 0.909 0.457 0.140
O 0.377 0.487 0.195
O 0.037 0.019 0.349
O 0.976 0.169 0.988
O 0.492 0.331 0.032
O 0.931 0.688 0.263
O 0.430 0.808 0.293
O 0.879 0.941 0.843
O 0.657 0.989 0.727
O 0.997 0.567 0.474
O 0.748 0.508 0.319
O 0.616 0.033 0.345
O 0.240 0.462 0.478
O 0.711 0.481 0.523
O 0.381 0.030 0.689
O 0.282 0.171 0.304
O 0.854 0.333 0.374
O 0.263 0.693 0.605
O 0.790 0.810 0.625
Rb has 6 or 8 O at 2.80–3.12 Å; K has 6 or 8 O at 2.68–3.09 Å; Tl has 6 or 8 O at 2.75–3.12 Å; P has 4 O at 1.48–1.62 Å.
By those neighbours, the Rb polyhedra share corners and edges with one another and form chains; the K polyhedra share corners and edges with one another and form chains; the Tl polyhedra share corners and edges with one another and form isolated groups; the P polyhedra share corners with one another and form chains. All the bonds between cations and anions together form a three-dimensional network.
Volume 16.69 Å³/atom. Energy +14.3 meV/atom above DFT's lowest, where the learned potential had +7.6 above its own lowest of these.
On the final k-mesh, 3×2×2, the largest force is 0.021 eV/Å.
The gap is 5.23 eV, and the smallest direct one 5.24 eV.
The valence top lies at k = (0.333, 0.500, 0.500) in the calculated cell's axes, and is, by the weights at the k-mesh's own edge, 64% O p and 34% Tl s. Its inverse masses along x, y and z are 0.12, 0.08 and 0.13 per electron mass.
The conduction bottom lies at k = (0.333, 0.500, 0.000) in the calculated cell's axes, and is, by the weights at the k-mesh's own edge, 48% Tl p, 18% O s, 17% O p, 6% Rb s and 3% P s. Its inverse masses along x, y and z are 0.07, 0.12 and 0.35 per electron mass.
The relaxation and the bands in r²SCAN+rVV10 took 7951 s on 16 CPU cores (AMD EPYC).
In our DFT code, on that code's own k-mesh, r²SCAN without rVV10 gives a gap of 5.30 eV and the hybrid with 37.7% exact exchange 7.94 eV. That share is 1/ε∞, with ε∞ = 2.65 from r²SCAN's linear response for F1-1, since this one's own ε∞ wasn't calculated. Adding the shift gives 7.87 eV.

S1746, an ordered state, has 60 atoms in the cell that was calculated.
Relaxed:
P1; a 8.828, b 10.488, c 11.476, α 105.1, β 101.9, γ 98.9
K 0.061 0.769 0.200
K 0.656 0.434 0.817
K 0.742 0.026 0.693
K 0.069 0.362 0.700
Rb 0.412 0.704 0.701
Rb 0.884 0.107 0.315
Rb 0.221 0.447 0.313
Rb 0.992 0.771 0.817
Tl 0.559 0.773 0.318
Tl 0.324 0.109 0.814
Tl 0.383 0.103 0.197
Tl 0.714 0.427 0.196
P 0.289 0.876 0.503
P 0.389 0.803 0.012
P 0.951 0.808 0.490
P 0.042 0.186 0.985
P 0.620 0.205 0.514
P 0.713 0.124 0.996
P 0.278 0.148 0.494
P 0.379 0.521 0.988
P 0.954 0.535 0.507
P 0.046 0.467 0.999
P 0.616 0.474 0.497
P 0.718 0.847 0.993
O 0.430 0.930 0.612
O 0.326 0.816 0.125
O 0.688 0.720 0.888
O 0.913 0.856 0.379
O 0.533 0.494 0.598
O 0.871 0.894 0.090
O 0.662 0.187 0.897
O 0.277 0.747 0.404
O 0.236 0.508 0.055
O 0.138 0.863 0.562
O 0.264 0.987 0.431
O 0.690 0.964 0.926
O 0.756 0.260 0.628
O 0.646 0.144 0.107
O 0.013 0.064 0.875
O 0.237 0.203 0.388
O 0.863 0.831 0.587
O 0.194 0.232 0.083
O 0.995 0.532 0.901
O 0.611 0.074 0.421
O 0.579 0.844 0.065
O 0.463 0.201 0.567
O 0.606 0.313 0.438
O 0.013 0.308 0.926
O 0.094 0.585 0.617
O 0.982 0.492 0.112
O 0.354 0.401 0.876
O 0.568 0.523 0.387
O 0.189 0.166 0.592
O 0.528 0.564 0.090
O 0.335 0.874 0.921
O 0.939 0.404 0.410
O 0.903 0.174 0.055
O 0.802 0.532 0.564
O 0.940 0.646 0.433
O 0.354 0.645 0.932
Rb has 6 or 7 O at 2.70–3.26 Å; K has 6 or 7 O at 2.60–3.18 Å; Tl has 6 or 7 O at 2.65–3.25 Å (uncounted ones from 3.34); P has 4 O at 1.48–1.64 Å.
By those neighbours, the Rb polyhedra share corners and edges with one another and form isolated groups and chains; the K polyhedra share corners and edges with one another and form isolated groups and chains; the Tl polyhedra share corners and edges with one another and form isolated groups and chains; the P polyhedra share corners with one another and form chains. All the bonds between cations and anions together form a three-dimensional network.
Volume 16.31 Å³/atom. Energy +16.4 meV/atom above DFT's lowest, where the learned potential had +12.4 above its own lowest of these.
On the final k-mesh, 3×3×2, the largest force is 0.017 eV/Å.
The gap is 5.00 eV, and the smallest direct one 5.01 eV.
The valence top lies at k = (0.333, 0.333, 0.500) in the calculated cell's axes, and is, by the weights at the k-mesh's own edge, 59% O p and 38% Tl s. Its inverse masses along x, y and z are 0.05, 0.08 and 0.05 per electron mass.
The conduction bottom lies at k = (-0.333, 0.333, 0.000) in the calculated cell's axes, and is, by the weights at the k-mesh's own edge, 57% Tl p, 19% O p, 11% O s and 4% K s. Its inverse masses along x, y and z are 0.24, 0.74 and 0.48 per electron mass.
The relaxation and the bands in r²SCAN+rVV10 took 8967 s on 16 CPU cores (AMD EPYC).
In our DFT code, on that code's own k-mesh, r²SCAN without rVV10 gives a gap of 5.04 eV and the hybrid with 37.7% exact exchange 7.59 eV. That share is 1/ε∞, with ε∞ = 2.65 from r²SCAN's linear response for F1-1, since this one's own ε∞ wasn't calculated. Adding the shift gives 7.54 eV.

S1829, an ordered state, has 60 atoms in the cell that was calculated.
Relaxed:
P213; a 10.181, b 10.181, c 10.181, α 90.0, β 90.0, γ 90.0
K 4a 0.801 0.699 0.301
Rb 4a 0.580 0.580 0.580
Tl 4a 0.981 0.981 0.981
P 12b 0.256 0.822 0.092
O 12b 0.335 0.547 0.705
O 12b 0.308 0.322 0.611
O 12b 0.170 0.925 0.152
Rb has 6 O at 2.82–2.88 Å; K has 6 O at 2.61–2.84 Å; Tl has 3 O at 2.66 Å; P has 4 O at 1.48–1.62 Å.
By those neighbours, no two Rb share an anion; no two K share an anion; no two Tl share an anion; the P polyhedra share corners with one another and form isolated groups. All the bonds between cations and anions together form a three-dimensional network.
Volume 17.59 Å³/atom. Energy +31.1 meV/atom above DFT's lowest, where the learned potential had +22.1 above its own lowest of these.
On the final k-mesh, 3×3×3, the largest force is 0.036 eV/Å.
The gap is 5.67 eV, and the smallest direct one 5.70 eV.
The valence top lies at k = (0.333, 0.000, 0.000) in the calculated cell's axes, and is, by the weights at the k-mesh's own edge, 67% O p and 30% Tl s. Its inverse masses along x, y and z are 0.03, 0.12 and 0.10 per electron mass.
The conduction bottom lies at k = (0.333, 0.333, 0.333) in the calculated cell's axes, and is, by the weights at the k-mesh's own edge, 56% Tl p, 18% O p and 14% O s. Its inverse masses along x, y and z are 0.50, 0.50 and 0.50 per electron mass.
The relaxation and the bands in r²SCAN+rVV10 took 6717 s on 16 CPU cores (AMD EPYC).
In our DFT code, on that code's own k-mesh, r²SCAN without rVV10 gives a gap of 5.74 eV and the hybrid with 37.7% exact exchange 8.40 eV. That share is 1/ε∞, with ε∞ = 2.65 from r²SCAN's linear response for F1-1, since this one's own ε∞ wasn't calculated. Adding the shift gives 8.33 eV.

S1898, an ordered state, has 15 atoms in the cell that was calculated.
Relaxed:
P1; a 6.975, b 7.136, c 7.196, α 119.0, β 92.4, γ 116.0
K 0.031 0.732 0.401
Rb 0.499 0.711 0.929
Tl 0.826 0.210 0.748
P 0.306 0.144 0.936
P 0.039 0.164 0.230
P 0.475 0.600 0.377
O 0.931 0.007 0.317
O 0.908 0.236 0.139
O 0.134 0.020 0.042
O 0.274 0.414 0.421
O 0.682 0.745 0.571
O 0.402 0.734 0.316
O 0.202 0.211 0.812
O 0.508 0.400 0.163
O 0.391 0.977 0.815
Rb has 7 O at 2.75–3.07 Å; K has 7 O at 2.65–3.14 Å; Tl has 5 O at 2.55–3.00 Å; P has 4 O at 1.48–1.63 Å.
By those neighbours, no two Rb share an anion; no two K share an anion; no two Tl share an anion; the P polyhedra share corners with one another and form isolated groups. All the bonds between cations and anions together form a three-dimensional network.
Volume 17.76 Å³/atom. Energy +32.9 meV/atom above DFT's lowest, where the learned potential had +26.5 above its own lowest of these.
On the final k-mesh, 4×5×4, the largest force is 0.016 eV/Å.
The gap is 5.42 eV, and the smallest direct one 5.50 eV.
The valence top lies at T, and is, by the weights at the k-mesh's own edge, 67% O p and 28% Tl s. Its inverse masses along x, y and z are 0.19, 0.23 and 0.14 per electron mass.
The conduction bottom lies at Y, and is, by the weights at the k-mesh's own edge, 39% Tl p, 20% O s, 13% O p, 8% Tl s and 5% Rb s. Its inverse masses along x, y and z are 0.90, 0.89 and 1.05 per electron mass.
The relaxation and the bands in r²SCAN+rVV10 took 973 s on 16 CPU cores (Intel(R) Xeon(R) Processor).
In our DFT code, on that code's own k-mesh, r²SCAN without rVV10 gives a gap of 5.54 eV and the hybrid with 37.7% exact exchange 8.15 eV. That share is 1/ε∞, with ε∞ = 2.65 from r²SCAN's linear response for F1-1, since this one's own ε∞ wasn't calculated. Adding the shift gives 8.03 eV.
